# The electronic structure of Ba4SnW3O14, state by state

The nominal charges in Ba4SnW3O14 are Ba +2, Sn +2, W +6 and O -2. A search with a learned interatomic potential found its low states, of which a few were chosen to stand for the rest. The states were relaxed in DFT (VASP 6.6.1, r²SCAN+rVV10, PAW, a cutoff of 600 eV, no spin-orbit coupling and no U), keeping their symmetry. They were picked by the potential's energies, as the lowest states of the close polymorphs and of some unlike ones, with samples of the orderings, so some low states are left out. The relaxations used a coarser k-mesh than the final energies and bands. A structure is given by its space group, its conventional cell in Å and degrees, and one atom of each site, with its Wyckoff position and fractional coordinates. Wave vectors and meshes refer to the primitive cell that was calculated, which isn't always the one printed. An atom's neighbours are those within 1.2 times the distance of its nearest, with each distance scaled by the two atoms' covalent radii, and any within the sum of those radii.

F1-1, one ordering of polymorph F1, has 44 atoms in the cell that was calculated.
Its relaxation, from the learned potential's structure, with the volume in Å³/atom, the pressure in GPa, the largest force in eV/Å and the energy in meV/atom above the last step's:
15.583 +1.07 0.349 +0.78
15.897 +0.08 0.303 +1.75
15.706 -0.33 0.184 +0.30
15.691 -0.20 0.141 +0.13
15.659 +0.08 0.079 +0.09
15.653 +0.05 0.055 +0.04
15.672 -0.11 0.027 0.00
Relaxed:
P1; a 7.202, b 7.280, c 13.990, α 97.6, β 102.8, γ 101.3
Ba 0.634 0.789 0.257
Ba 0.211 0.226 0.264
Ba 0.917 0.593 0.486
Ba 0.976 0.557 0.044
Ba 0.119 0.292 0.743
Ba 0.701 0.749 0.772
Ba 0.542 0.040 0.002
Ba 0.475 0.046 0.531
Sn 0.064 0.084 0.968
Sn 0.411 0.534 0.525
W 0.973 0.081 0.488
W 0.159 0.752 0.297
W 0.725 0.303 0.248
W 0.464 0.538 0.993
W 0.653 0.254 0.794
W 0.213 0.798 0.746
O 0.355 0.719 0.043
O 0.917 0.554 0.289
O 0.506 0.123 0.181
O 0.586 0.438 0.318
O 0.377 0.948 0.332
O 0.205 0.282 0.478
O 0.255 0.665 0.427
O 0.841 0.183 0.340
O 0.014 0.842 0.197
O 0.856 0.260 0.148
O 0.248 0.587 0.220
O 0.743 0.899 0.461
O 0.590 0.476 0.104
O 0.050 0.923 0.391
O 0.877 0.266 0.548
O 0.308 0.691 0.638
O 0.100 0.957 0.830
O 0.429 0.007 0.776
O 0.855 0.459 0.832
O 0.662 0.708 0.965
O 0.799 0.126 0.904
O 0.299 0.655 0.833
O 0.492 0.344 0.701
O 0.965 0.671 0.681
O 0.740 0.100 0.708
O 0.210 0.356 0.957
O 0.108 0.008 0.596
O 0.525 0.339 0.899
Ba has 7 to 11 O at 2.57–3.22 Å (uncounted ones from 3.16); Sn has 3 O at 2.02–2.18 Å; W has 5 or 6 O at 1.77–2.12 Å, not counting any longer bonds.
By those neighbours, the Ba polyhedra share corners, edges and faces with one another and form a three-dimensional network; no two Sn share an anion; the W polyhedra share corners with one another and form isolated groups. All the bonds between cations and anions together form a three-dimensional network.

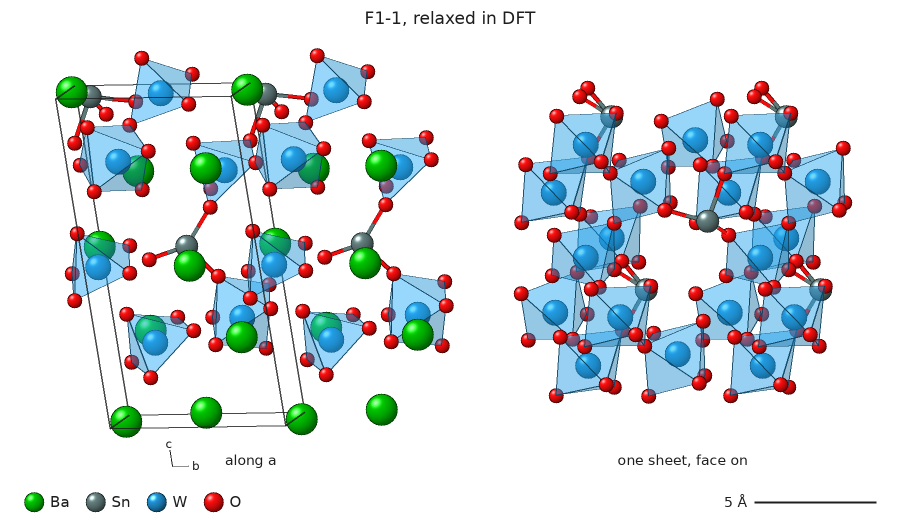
F1-1, relaxed in DFT, seen along a (left) and as one sheet, face on (right), with its conventional cell outlined. Polyhedra are drawn round W, and the bonds of Ba are left out.

Volume 15.67 Å³/atom. Energy +5.3 meV/atom above DFT's lowest, where the learned potential had +4.5 above its own lowest of these.
On the final k-mesh, 4×4×2, the largest force is 0.037 eV/Å.
The gap is 3.14 eV, and direct.
The valence top lies at k = (0.500, 0.500, 0.000) in the calculated cell's axes, and is 64% O p, 13% Sn p, 12% Sn s and 4% W d. Its inverse masses along x, y and z are 0.42, 0.05 and 0.03 per electron mass.
The conduction bottom lies at k = (0.500, 0.500, 0.000) in the calculated cell's axes, and is 60% W d, 19% O p and 12% Sn p. Its inverse masses along x, y and z are 0.39, 0.33 and 0.16 per electron mass.
The relaxation and the bands in r²SCAN+rVV10 took 3102 s on 16 CPU cores (AMD EPYC).
In our DFT code, on that code's own k-mesh, r²SCAN without rVV10 gives a gap of 3.18 eV and the hybrid with 22.4% exact exchange 4.67 eV. That share is 1/ε∞, with ε∞ = 4.47 from r²SCAN's linear response for S1, since this one's own ε∞ wasn't calculated. Adding the shift gives 4.63 eV.
The density of states per eV and atom, smeared by 0.1 eV, against the energy in eV from the valence top. An orbital's share counts only what lies in the atoms' spheres. Energies with no states are left out. Columns: total, O p, Ba d, W d.
-7.2: 0.05 0.02 0.00 0.00
-7.0: 0.16 0.06 0.00 0.01
-6.8: 0.08 0.03 0.00 0.01
-6.6: 0.15 0.05 0.00 0.01
-6.4: 0.01 0.00 0.00 0.00
-6.0: 0.10 0.05 0.00 0.02
-5.8: 0.35 0.18 0.00 0.08
-5.6: 0.41 0.21 0.00 0.09
-5.4: 0.39 0.21 0.00 0.09
-5.2: 0.42 0.21 0.00 0.08
-5.0: 0.55 0.26 0.00 0.10
-4.8: 0.61 0.29 0.00 0.12
-4.6: 0.75 0.36 0.00 0.14
-4.4: 0.71 0.34 0.00 0.13
-4.2: 0.68 0.32 0.00 0.13
-4.0: 0.73 0.36 0.00 0.14
-3.8: 0.64 0.33 0.00 0.11
-3.6: 0.64 0.33 0.00 0.10
-3.4: 0.59 0.33 0.00 0.07
-3.2: 0.50 0.29 0.00 0.04
-3.0: 0.44 0.26 0.00 0.02
-2.8: 0.52 0.32 0.00 0.01
-2.6: 0.72 0.45 0.00 0.01
-2.4: 0.83 0.52 0.00 0.01
-2.2: 0.84 0.54 0.01 0.01
-2.0: 0.93 0.61 0.01 0.01
-1.8: 1.00 0.68 0.01 0.01
-1.6: 1.01 0.70 0.00 0.01
-1.4: 1.04 0.74 0.01 0.01
-1.2: 1.11 0.80 0.01 0.01
-1.0: 0.81 0.59 0.00 0.01
-0.8: 0.69 0.51 0.00 0.00
-0.6: 0.43 0.32 0.00 0.00
-0.4: 0.32 0.20 0.00 0.00
-0.2: 0.23 0.11 0.00 0.01
0.0: 0.12 0.05 0.00 0.00
0.2: 0.01 0.00 0.00 0.00
3.0: 0.03 0.00 0.00 0.01
3.2: 0.26 0.04 0.00 0.13
3.4: 0.40 0.07 0.00 0.20
3.6: 0.50 0.10 0.01 0.25
3.8: 0.71 0.15 0.01 0.37
4.0: 0.51 0.11 0.01 0.26
4.2: 0.47 0.10 0.01 0.24
4.4: 0.60 0.13 0.01 0.30
4.6: 0.58 0.13 0.01 0.27
4.8: 0.37 0.08 0.01 0.15
5.0: 0.27 0.05 0.01 0.08
5.2: 0.23 0.04 0.01 0.07
5.4: 0.14 0.02 0.01 0.03
5.6: 0.23 0.04 0.01 0.04
5.8: 0.26 0.04 0.02 0.04
6.0: 0.24 0.03 0.02 0.04
6.2: 0.22 0.02 0.03 0.03
6.4: 0.28 0.03 0.04 0.03
6.6: 0.24 0.02 0.04 0.02
6.8: 0.37 0.03 0.07 0.03
7.0: 0.55 0.04 0.11 0.04
7.2: 0.60 0.05 0.13 0.04
7.4: 0.62 0.05 0.14 0.04
7.6: 0.61 0.05 0.14 0.03
7.8: 0.57 0.04 0.13 0.03
8.0: 0.53 0.04 0.13 0.03

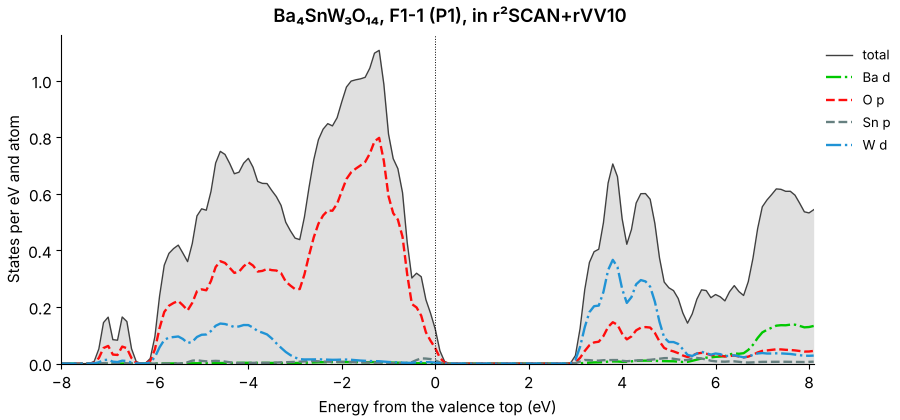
Density of states of F1-1, smeared by 0.1 eV. The gap on the k-mesh is 3.14 eV. The valence top has most weight on O p, and the conduction bottom on W d. No bands along a path were calculated for this cell of 44 atoms.

F1-SQS, a special quasirandom structure of polymorph F1, has 44 atoms in the cell that was calculated.
Relaxed:
P1; a 7.083, b 7.236, c 13.772, α 97.1, β 102.6, γ 99.5
Ba 0.645 0.778 0.262
Ba 0.012 0.010 0.033
Ba 0.217 0.267 0.288
Ba 0.986 0.569 0.485
Ba 0.139 0.288 0.759
Ba 0.537 0.531 0.545
Ba 0.486 0.077 0.988
Ba 0.448 0.013 0.534
Sn 0.063 0.536 0.044
Sn 0.769 0.846 0.784
W 0.953 0.068 0.491
W 0.161 0.755 0.294
W 0.715 0.296 0.246
W 0.479 0.572 0.989
W 0.657 0.261 0.791
W 0.211 0.801 0.740
O 0.322 0.739 0.032
O 0.918 0.524 0.279
O 0.469 0.166 0.175
O 0.604 0.434 0.338
O 0.370 0.949 0.325
O 0.173 0.248 0.476
O 0.279 0.633 0.402
O 0.817 0.149 0.332
O 0.001 0.853 0.196
O 0.835 0.217 0.141
O 0.240 0.588 0.200
O 0.737 0.866 0.468
O 0.600 0.507 0.101
O 0.043 0.884 0.396
O 0.822 0.247 0.534
O 0.317 0.725 0.632
O 0.075 0.941 0.833
O 0.396 0.031 0.777
O 0.862 0.449 0.819
O 0.665 0.766 0.977
O 0.760 0.112 0.893
O 0.303 0.656 0.827
O 0.488 0.326 0.684
O 0.959 0.675 0.672
O 0.742 0.087 0.704
O 0.233 0.368 0.978
O 0.089 0.010 0.604
O 0.526 0.385 0.890
Ba has 6 to 10 O at 2.57–3.12 Å (uncounted ones from 3.13); Sn has 3 O at 2.10–2.31 Å; W has 5 or 6 O at 1.75–2.24 Å, not counting any longer bonds.
By those neighbours, the Ba polyhedra share corners, edges and faces with one another and form a three-dimensional network; no two Sn share an anion; the W polyhedra share corners with one another and form isolated groups. All the bonds between cations and anions together form a three-dimensional network.
Volume 15.23 Å³/atom. Energy +59.6 meV/atom above DFT's lowest, where the learned potential had +60.4 above its own lowest of these.
On the final k-mesh, 4×4×2, the largest force is 0.030 eV/Å.
The gap is 2.73 eV, and the smallest direct one 2.84 eV.
The valence top lies at k = (0.500, 0.500, 0.500) in the calculated cell's axes, and is 60% O p, 21% Sn s, 12% Sn p and 4% W d. Its inverse masses along x, y and z are 0.34, 0.55 and 0.06 per electron mass.
The conduction bottom lies at k = (0.000, 0.500, 0.000) in the calculated cell's axes, and is 50% W d, 19% O p, 17% Sn p and 5% Ba d. Its inverse masses along x, y and z are 0.47, 0.82 and 0.55 per electron mass.
The relaxation and the bands in r²SCAN+rVV10 took 5437 s on 16 CPU cores (AMD EPYC).
In our DFT code, on that code's own k-mesh, r²SCAN without rVV10 gives a gap of 2.86 eV and the hybrid with 22.4% exact exchange 4.29 eV. That share is 1/ε∞, with ε∞ = 4.47 from r²SCAN's linear response for S1, since this one's own ε∞ wasn't calculated. Adding the shift gives 4.16 eV.

S1, an ordered state, has 22 atoms in the cell that was calculated.
Its relaxation, from the learned potential's structure, with the volume in Å³/atom, the pressure in GPa, the largest force in eV/Å and the energy in meV/atom above the last step's:
15.120 +1.19 0.330 +0.77
15.423 +0.22 0.430 +2.44
15.350 -0.48 0.084 +0.25
15.241 -0.11 0.065 +0.10
15.217 +0.17 0.027 +0.05
15.258 +0.07 0.024 0.00
Relaxed:
Cm; a 8.480, b 11.583, c 7.177, α 90.0, β 107.8, γ 90.0
Ba 2a 0.003 0.000 0.072
Ba 2a 0.467 0.000 0.022
Ba 4b 0.328 0.740 0.525
Sn 2a 0.570 0.000 0.573
W 2a 0.099 0.000 0.589
W 4b 0.738 0.248 0.987
O 4b 0.728 0.131 0.150
O 4b 0.168 0.125 0.808
O 4b 0.444 0.268 0.965
O 4b 0.283 0.856 0.183
O 4b 0.627 0.854 0.754
O 2a 0.338 0.000 0.625
O 2a 0.899 0.000 0.643
O 4b 0.557 0.381 0.416
Ba has 7 to 11 O at 2.60–3.17 Å (uncounted ones from 3.13); Sn has 3 O at 2.10–2.11 Å; W has 5 or 6 O at 1.81–2.08 Å, not counting any longer bonds.
By those neighbours, the Ba polyhedra share corners, edges and faces with one another and form a three-dimensional network; no two Sn share an anion; the W polyhedra share corners with one another and form isolated groups. All the bonds between cations and anions together form a three-dimensional network.

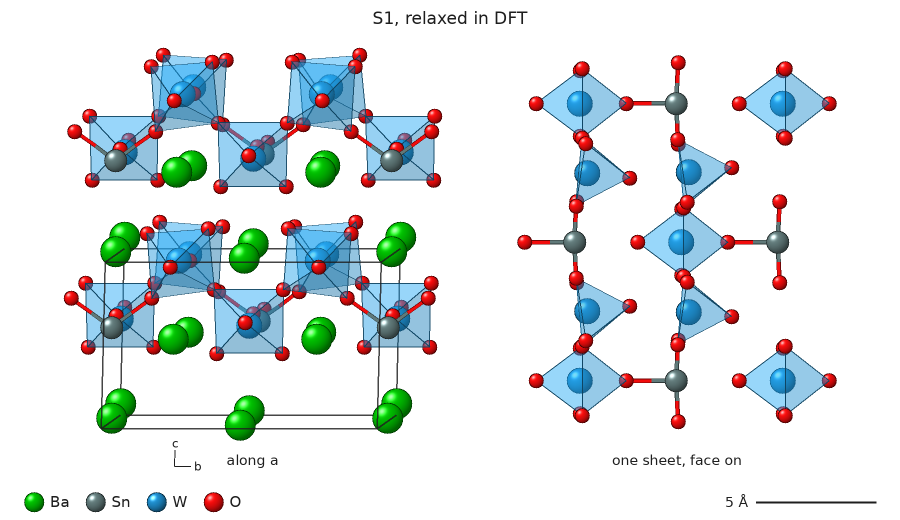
S1, relaxed in DFT, seen along a (left) and as one sheet, face on (right), with its conventional cell outlined. Polyhedra are drawn round W, and the bonds of Ba are left out.

Volume 15.26 Å³/atom. Energy 0.0 meV/atom above DFT's lowest, where the learned potential had 0.0 above its own lowest of these.
On the final k-mesh, 4×4×4, the largest force is 0.029 eV/Å.
The gap is 3.01 eV, and the smallest direct one 3.19 eV.
The valence top lies at L_2, and is 62% O p, 14% Sn s, 11% Sn p and 7% W d. Its inverse masses along x, y and z are 0.10, 0.12 and 0.40 per electron mass.
The conduction bottom lies at Γ, and is 70% W d, 18% O p and 3% Ba d. Its inverse masses along x, y and z are 0.22, 1.66 and 0.59 per electron mass.
The relaxation and the bands in r²SCAN+rVV10 took 1574 s on 16 CPU cores (AMD EPYC).
In our DFT code, on that code's own k-mesh, r²SCAN without rVV10 gives a gap of 3.00 eV and the hybrid with 22.4% exact exchange 4.48 eV. That share is 1/ε∞, with ε∞ = 4.47 from r²SCAN's linear response for this state. Adding the shift gives 4.49 eV.
The bands nearest the valence top, in eV from it:
Γ: -1.43 -1.38 -1.20 -1.13 -0.92 -0.88 -0.75 -0.23 3.01 3.31 3.42 3.63 3.81 3.96 4.03 4.32
Y: -1.42 -1.29 -1.22 -1.01 -0.94 -0.81 -0.75 -0.09 3.30 3.50 3.56 3.72 3.73 3.88 4.21 4.25
M: -1.43 -1.25 -1.20 -1.16 -1.00 -0.80 -0.72 -0.05 3.14 3.26 3.44 3.59 3.66 3.94 4.25 4.33
A: -1.44 -1.27 -1.18 -1.11 -0.84 -0.84 -0.70 -0.01 3.19 3.48 3.55 3.82 3.91 3.93 3.97 4.27
L_2: -1.43 -1.37 -1.25 -1.10 -1.07 -0.85 -0.84 0.00 3.21 3.43 3.63 3.66 3.82 3.89 4.13 4.28
V_2: -1.45 -1.36 -1.25 -1.06 -0.99 -0.90 -0.86 -0.12 3.29 3.38 3.59 3.66 3.78 3.93 4.11 4.37
0.1 of the way from Γ to Y: -1.42 -1.36 -1.22 -1.11 -0.92 -0.88 -0.76 -0.23 3.03 3.31 3.43 3.63 3.81 3.93 4.06 4.33
0.2 of the way from Γ to Y: -1.41 -1.33 -1.26 -1.08 -0.92 -0.89 -0.77 -0.21 3.08 3.31 3.44 3.63 3.80 3.88 4.10 4.33
0.3 of the way from Γ to Y: -1.40 -1.34 -1.28 -1.04 -0.92 -0.89 -0.79 -0.19 3.16 3.33 3.46 3.63 3.80 3.84 4.14 4.34
0.4 of the way from Γ to Y: -1.40 -1.38 -1.26 -1.00 -0.93 -0.89 -0.81 -0.16 3.25 3.35 3.46 3.62 3.79 3.83 4.16 4.35
0.5 of the way from Γ to Y: -1.40 -1.37 -1.24 -0.99 -0.92 -0.88 -0.83 -0.14 3.33 3.39 3.46 3.61 3.79 3.83 4.17 4.34
0.6 of the way from Γ to Y: -1.38 -1.36 -1.23 -0.99 -0.89 -0.88 -0.82 -0.12 3.36 3.43 3.48 3.59 3.81 3.84 4.15 4.34
0.7 of the way from Γ to Y: -1.39 -1.34 -1.22 -1.00 -0.91 -0.86 -0.80 -0.10 3.35 3.49 3.51 3.57 3.83 3.87 4.13 4.33
0.8 of the way from Γ to Y: -1.40 -1.32 -1.22 -1.00 -0.93 -0.83 -0.77 -0.09 3.33 3.51 3.53 3.59 3.83 3.88 4.13 4.32
0.9 of the way from Γ to Y: -1.42 -1.30 -1.22 -1.00 -0.94 -0.82 -0.76 -0.09 3.31 3.50 3.55 3.66 3.80 3.88 4.17 4.29
0.1 of the way from Y to M: -1.42 -1.29 -1.23 -1.01 -0.94 -0.81 -0.75 -0.08 3.30 3.49 3.55 3.71 3.73 3.89 4.21 4.25
0.2 of the way from Y to M: -1.42 -1.29 -1.24 -1.03 -0.94 -0.81 -0.75 -0.08 3.29 3.49 3.52 3.69 3.71 3.92 4.23 4.26
0.3 of the way from Y to M: -1.42 -1.28 -1.26 -1.05 -0.95 -0.81 -0.74 -0.07 3.28 3.48 3.48 3.67 3.69 3.94 4.25 4.26
0.4 of the way from Y to M: -1.42 -1.28 -1.28 -1.08 -0.95 -0.81 -0.74 -0.07 3.26 3.43 3.48 3.64 3.69 3.95 4.26 4.29
0.5 of the way from Y to M: -1.42 -1.29 -1.27 -1.11 -0.96 -0.80 -0.73 -0.06 3.23 3.38 3.48 3.61 3.68 3.96 4.26 4.32
0.6 of the way from Y to M: -1.43 -1.27 -1.26 -1.13 -0.97 -0.80 -0.73 -0.06 3.21 3.34 3.47 3.60 3.67 3.95 4.26 4.33
0.7 of the way from Y to M: -1.43 -1.26 -1.25 -1.15 -0.98 -0.80 -0.73 -0.05 3.18 3.30 3.46 3.59 3.67 3.95 4.26 4.33
0.8 of the way from Y to M: -1.43 -1.26 -1.22 -1.16 -0.99 -0.80 -0.72 -0.05 3.16 3.28 3.45 3.59 3.66 3.94 4.26 4.33
0.9 of the way from Y to M: -1.43 -1.25 -1.21 -1.16 -0.99 -0.80 -0.72 -0.05 3.15 3.26 3.45 3.59 3.66 3.94 4.25 4.33
0.1 of the way from M to A: -1.42 -1.26 -1.22 -1.13 -0.99 -0.81 -0.73 -0.04 3.15 3.27 3.45 3.59 3.67 3.92 4.25 4.33
0.2 of the way from M to A: -1.42 -1.28 -1.24 -1.09 -0.99 -0.81 -0.75 -0.04 3.18 3.31 3.46 3.58 3.69 3.89 4.24 4.33
0.3 of the way from M to A: -1.41 -1.31 -1.25 -1.05 -0.98 -0.82 -0.78 -0.03 3.21 3.38 3.47 3.57 3.71 3.85 4.22 4.34
0.4 of the way from M to A: -1.40 -1.34 -1.26 -1.02 -0.96 -0.82 -0.81 -0.01 3.26 3.45 3.49 3.57 3.73 3.82 4.19 4.34
0.5 of the way from M to A: -1.40 -1.36 -1.27 -1.03 -0.93 -0.82 -0.81 0.00 3.30 3.46 3.55 3.57 3.73 3.83 4.16 4.35
0.6 of the way from M to A: -1.40 -1.34 -1.27 -1.06 -0.89 -0.83 -0.79 0.00 3.31 3.44 3.58 3.65 3.73 3.86 4.12 4.34
0.7 of the way from M to A: -1.40 -1.32 -1.25 -1.09 -0.87 -0.84 -0.76 0.00 3.29 3.44 3.58 3.72 3.77 3.88 4.08 4.32
0.8 of the way from M to A: -1.41 -1.30 -1.21 -1.10 -0.86 -0.84 -0.73 0.00 3.24 3.46 3.57 3.77 3.82 3.91 4.04 4.30
0.9 of the way from M to A: -1.43 -1.28 -1.19 -1.11 -0.85 -0.84 -0.71 0.00 3.20 3.48 3.56 3.81 3.88 3.92 4.00 4.28
0.1 of the way from A to Γ: -1.44 -1.27 -1.18 -1.12 -0.84 -0.84 -0.70 -0.01 3.18 3.48 3.55 3.81 3.91 3.93 3.97 4.27
0.2 of the way from A to Γ: -1.45 -1.27 -1.18 -1.13 -0.85 -0.85 -0.71 -0.02 3.17 3.48 3.53 3.80 3.90 3.93 3.98 4.27
0.3 of the way from A to Γ: -1.45 -1.27 -1.18 -1.15 -0.85 -0.85 -0.71 -0.04 3.15 3.48 3.50 3.77 3.88 3.93 3.98 4.28
0.4 of the way from A to Γ: -1.45 -1.27 -1.18 -1.17 -0.86 -0.86 -0.72 -0.07 3.13 3.46 3.48 3.74 3.87 3.94 3.99 4.29
0.5 of the way from A to Γ: -1.44 -1.28 -1.19 -1.16 -0.87 -0.87 -0.73 -0.10 3.10 3.42 3.47 3.71 3.85 3.95 4.00 4.29
0.6 of the way from A to Γ: -1.44 -1.31 -1.20 -1.15 -0.88 -0.88 -0.73 -0.14 3.08 3.39 3.46 3.68 3.84 3.95 4.01 4.30
0.7 of the way from A to Γ: -1.43 -1.34 -1.20 -1.14 -0.90 -0.88 -0.74 -0.17 3.05 3.35 3.45 3.66 3.83 3.96 4.02 4.31
0.8 of the way from A to Γ: -1.41 -1.37 -1.20 -1.13 -0.91 -0.88 -0.75 -0.20 3.03 3.33 3.44 3.64 3.82 3.96 4.03 4.32
0.9 of the way from A to Γ: -1.41 -1.39 -1.20 -1.13 -0.92 -0.88 -0.75 -0.23 3.02 3.31 3.43 3.64 3.81 3.96 4.03 4.32
0.1 of the way from L_2 to Γ: -1.44 -1.36 -1.25 -1.10 -1.06 -0.87 -0.82 -0.01 3.22 3.42 3.60 3.68 3.82 3.89 4.13 4.28
0.2 of the way from L_2 to Γ: -1.45 -1.35 -1.25 -1.10 -1.05 -0.90 -0.80 -0.03 3.22 3.41 3.56 3.70 3.81 3.89 4.13 4.29
0.3 of the way from L_2 to Γ: -1.45 -1.33 -1.26 -1.09 -1.05 -0.93 -0.78 -0.06 3.22 3.38 3.53 3.71 3.79 3.90 4.13 4.30
0.4 of the way from L_2 to Γ: -1.45 -1.32 -1.26 -1.08 -1.04 -0.94 -0.77 -0.09 3.21 3.37 3.50 3.71 3.78 3.90 4.13 4.32
0.5 of the way from L_2 to Γ: -1.44 -1.32 -1.25 -1.08 -1.01 -0.93 -0.76 -0.13 3.17 3.35 3.48 3.69 3.78 3.91 4.12 4.34
0.6 of the way from L_2 to Γ: -1.43 -1.34 -1.24 -1.09 -0.98 -0.93 -0.76 -0.17 3.12 3.34 3.46 3.67 3.78 3.92 4.10 4.35
0.7 of the way from L_2 to Γ: -1.42 -1.35 -1.23 -1.11 -0.95 -0.92 -0.75 -0.20 3.08 3.33 3.45 3.65 3.79 3.93 4.08 4.34
0.8 of the way from L_2 to Γ: -1.42 -1.36 -1.22 -1.12 -0.93 -0.90 -0.75 -0.22 3.04 3.32 3.44 3.64 3.80 3.94 4.06 4.33
0.9 of the way from L_2 to Γ: -1.42 -1.38 -1.20 -1.12 -0.92 -0.88 -0.75 -0.23 3.02 3.31 3.43 3.64 3.81 3.95 4.04 4.33
0.1 of the way from Γ to V_2: -1.43 -1.38 -1.20 -1.12 -0.92 -0.88 -0.75 -0.23 3.02 3.31 3.42 3.64 3.81 3.95 4.04 4.33
0.2 of the way from Γ to V_2: -1.44 -1.36 -1.21 -1.12 -0.93 -0.89 -0.76 -0.22 3.04 3.32 3.42 3.66 3.80 3.93 4.06 4.33
0.3 of the way from Γ to V_2: -1.46 -1.34 -1.23 -1.11 -0.94 -0.90 -0.77 -0.21 3.06 3.33 3.42 3.69 3.78 3.92 4.08 4.34
0.4 of the way from Γ to V_2: -1.46 -1.32 -1.24 -1.09 -0.94 -0.92 -0.78 -0.19 3.10 3.34 3.43 3.71 3.77 3.90 4.11 4.35
0.5 of the way from Γ to V_2: -1.45 -1.33 -1.25 -1.08 -0.95 -0.93 -0.79 -0.17 3.14 3.36 3.45 3.71 3.79 3.88 4.13 4.35
0.6 of the way from Γ to V_2: -1.43 -1.34 -1.26 -1.07 -0.96 -0.93 -0.81 -0.16 3.18 3.37 3.48 3.69 3.82 3.87 4.14 4.34
0.7 of the way from Γ to V_2: -1.41 -1.37 -1.26 -1.06 -0.98 -0.93 -0.82 -0.14 3.22 3.38 3.51 3.68 3.82 3.89 4.15 4.35
0.8 of the way from Γ to V_2: -1.42 -1.38 -1.25 -1.06 -0.98 -0.91 -0.84 -0.13 3.25 3.39 3.55 3.67 3.80 3.91 4.13 4.36
0.9 of the way from Γ to V_2: -1.44 -1.37 -1.25 -1.06 -0.99 -0.91 -0.85 -0.12 3.28 3.38 3.58 3.66 3.79 3.92 4.12 4.37
The density of states per eV and atom, smeared by 0.1 eV, against the energy in eV from the valence top. An orbital's share counts only what lies in the atoms' spheres. Energies with no states are left out. Columns: total, O p, Sn s, Ba d, Ba f, W d.
-7.2: 0.01 0.00 0.00 0.00 0.00 0.00
-7.0: 0.17 0.06 0.04 0.00 0.00 0.01
-6.8: 0.24 0.09 0.05 0.00 0.00 0.02
-6.6: 0.03 0.01 0.01 0.00 0.00 0.00
-6.2: 0.06 0.03 0.00 0.00 0.00 0.01
-6.0: 0.15 0.08 0.00 0.00 0.00 0.04
-5.8: 0.64 0.34 0.00 0.00 0.00 0.15
-5.6: 0.39 0.21 0.00 0.00 0.00 0.08
-5.4: 0.07 0.03 0.00 0.00 0.00 0.01
-5.2: 0.48 0.24 0.00 0.00 0.00 0.09
-5.0: 0.75 0.36 0.00 0.00 0.00 0.13
-4.8: 0.81 0.38 0.00 0.00 0.00 0.15
-4.6: 0.71 0.33 0.00 0.00 0.00 0.14
-4.4: 0.86 0.41 0.00 0.00 0.00 0.17
-4.2: 0.62 0.30 0.00 0.00 0.00 0.12
-4.0: 0.68 0.33 0.00 0.00 0.00 0.13
-3.8: 0.52 0.26 0.00 0.00 0.00 0.10
-3.6: 0.51 0.28 0.00 0.00 0.00 0.07
-3.4: 0.59 0.34 0.01 0.00 0.00 0.05
-3.2: 0.38 0.22 0.00 0.00 0.00 0.02
-3.0: 0.45 0.27 0.00 0.00 0.00 0.01
-2.8: 0.58 0.36 0.00 0.00 0.00 0.01
-2.6: 0.76 0.47 0.00 0.00 0.00 0.01
-2.4: 0.89 0.56 0.00 0.01 0.00 0.01
-2.2: 0.97 0.62 0.00 0.01 0.00 0.01
-2.0: 0.99 0.66 0.00 0.01 0.00 0.02
-1.8: 1.01 0.69 0.00 0.00 0.00 0.01
-1.6: 1.17 0.83 0.00 0.01 0.00 0.01
-1.4: 1.28 0.93 0.00 0.01 0.00 0.01
-1.2: 0.75 0.55 0.00 0.00 0.00 0.01
-1.0: 0.80 0.60 0.00 0.00 0.00 0.00
-0.8: 0.67 0.51 0.00 0.00 0.00 0.00
-0.6: 0.10 0.08 0.00 0.00 0.00 0.00
-0.4: 0.01 0.00 0.00 0.00 0.00 0.00
-0.2: 0.17 0.07 0.02 0.00 0.00 0.01
0.0: 0.26 0.11 0.03 0.00 0.00 0.01
0.2: 0.02 0.01 0.00 0.00 0.00 0.00
3.0: 0.05 0.01 0.00 0.00 0.00 0.03
3.2: 0.35 0.06 0.00 0.00 0.00 0.18
3.4: 0.62 0.12 0.00 0.01 0.00 0.32
3.6: 0.70 0.14 0.00 0.01 0.00 0.36
3.8: 0.73 0.15 0.00 0.01 0.00 0.39
4.0: 0.41 0.09 0.00 0.01 0.00 0.22
4.2: 0.52 0.11 0.00 0.01 0.00 0.28
4.4: 0.68 0.16 0.00 0.01 0.00 0.36
4.6: 0.24 0.05 0.00 0.01 0.00 0.08
4.8: 0.15 0.02 0.00 0.01 0.00 0.03
5.0: 0.13 0.02 0.00 0.00 0.00 0.04
5.2: 0.14 0.02 0.00 0.01 0.00 0.03
5.4: 0.27 0.04 0.01 0.01 0.00 0.04
5.6: 0.35 0.05 0.01 0.02 0.00 0.08
5.8: 0.25 0.04 0.01 0.02 0.00 0.04
6.0: 0.18 0.02 0.00 0.02 0.00 0.02
6.2: 0.18 0.02 0.00 0.03 0.00 0.01
6.4: 0.14 0.01 0.00 0.02 0.00 0.01
6.6: 0.25 0.03 0.00 0.04 0.00 0.03
6.8: 0.49 0.05 0.00 0.09 0.00 0.06
7.0: 0.66 0.06 0.00 0.13 0.01 0.05
7.2: 0.60 0.05 0.00 0.13 0.01 0.04
7.4: 0.72 0.06 0.00 0.17 0.01 0.04
7.6: 0.69 0.05 0.00 0.16 0.01 0.04
7.8: 0.69 0.06 0.00 0.17 0.01 0.04
8.0: 0.85 0.08 0.00 0.21 0.01 0.06
8.2: 0.76 0.07 0.00 0.19 0.01 0.06
8.4: 0.81 0.08 0.00 0.20 0.01 0.08
8.6: 0.89 0.09 0.00 0.22 0.02 0.10
8.8: 0.79 0.09 0.00 0.20 0.02 0.09
9.0: 0.71 0.08 0.00 0.18 0.02 0.07
9.2: 0.54 0.06 0.00 0.13 0.02 0.05
9.4: 0.56 0.07 0.00 0.13 0.03 0.06
9.6: 0.50 0.06 0.00 0.11 0.03 0.05
9.8: 0.34 0.04 0.00 0.05 0.03 0.04
10.0: 0.31 0.04 0.00 0.03 0.05 0.05
10.2: 0.43 0.04 0.00 0.04 0.11 0.04
10.4: 0.55 0.04 0.00 0.03 0.20 0.03
10.6: 0.74 0.04 0.00 0.03 0.35 0.03
10.8: 1.02 0.04 0.00 0.03 0.59 0.03

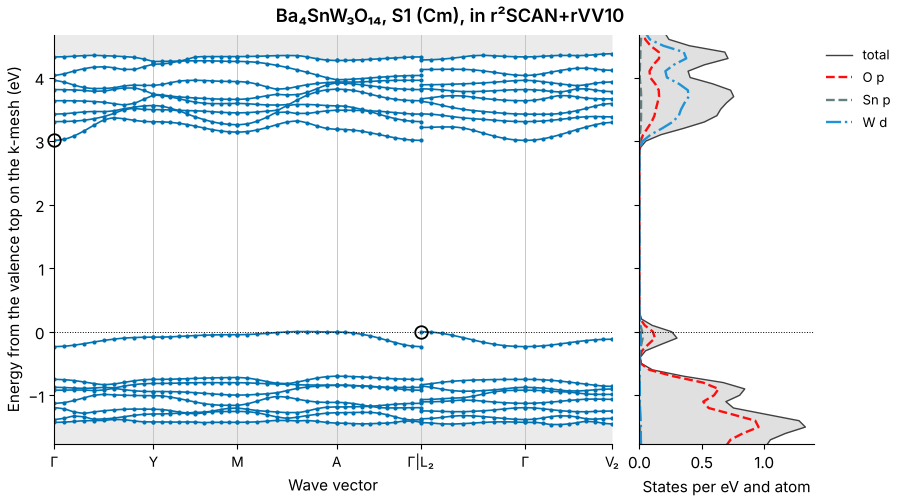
Bands and density of states of S1, in its cell of 22 atoms. The gap is 3.01 eV and indirect. The valence top lies at L₂ with most weight on O p, and the conduction bottom at Γ with most on W d. Dots are calculated levels and lines join them in order of energy; only 16 bands round the valence top were kept, and any others lie in the grey areas. Rings mark the band edges.

S16, an ordered state, has 44 atoms in the cell that was calculated.
Its relaxation, from the learned potential's structure, with the volume in Å³/atom, the pressure in GPa, the largest force in eV/Å and the energy in meV/atom above the last step's:
15.190 +1.20 0.336 +0.73
15.496 +0.05 0.307 +0.98
15.342 -0.12 0.064 +0.06
15.300 -0.04 0.148 +0.20
15.316 +0.04 0.028 0.00
Relaxed:
C2; a 9.208, b 11.004, c 13.772, α 90.0, β 105.0, γ 90.0
Ba 2b 0.500 0.462 0.500
Ba 4c 0.511 0.154 0.710
Ba 2b 0.500 0.912 0.500
Ba 4c 0.539 0.684 0.777
Ba 2a 0.500 0.944 0.000
Ba 2a 0.500 0.365 0.000
Sn 4c 0.240 0.915 0.753
W 4c 0.791 0.926 0.736
W 4c 0.731 0.190 0.526
W 4c 0.219 0.157 0.037
O 4c 0.567 0.694 0.424
O 4c 0.297 0.763 0.847
O 4c 0.253 0.055 0.361
O 4c 0.281 0.060 0.560
O 4c 0.504 0.433 0.726
O 4c 0.823 0.015 0.850
O 4c 0.695 0.300 0.631
O 4c 0.320 0.271 0.781
O 2b 0.500 0.170 0.500
O 4c 0.585 0.906 0.709
O 4c 0.214 0.809 0.431
O 4c 0.579 0.139 0.909
O 4c 0.793 0.030 0.050
O 4c 0.283 0.784 0.045
O 2a 0.500 0.657 0.000
Ba has 8 to 11 O at 2.57–3.21 Å (uncounted ones from 3.21); Sn has 3 O at 2.05–2.11 Å; W has 5 or 6 O at 1.78–2.13 Å, not counting any longer bonds.
By those neighbours, the Ba polyhedra share corners, edges and faces with one another and form a three-dimensional network; no two Sn share an anion; the W polyhedra share corners with one another and form isolated groups. All the bonds between cations and anions together form a three-dimensional network.

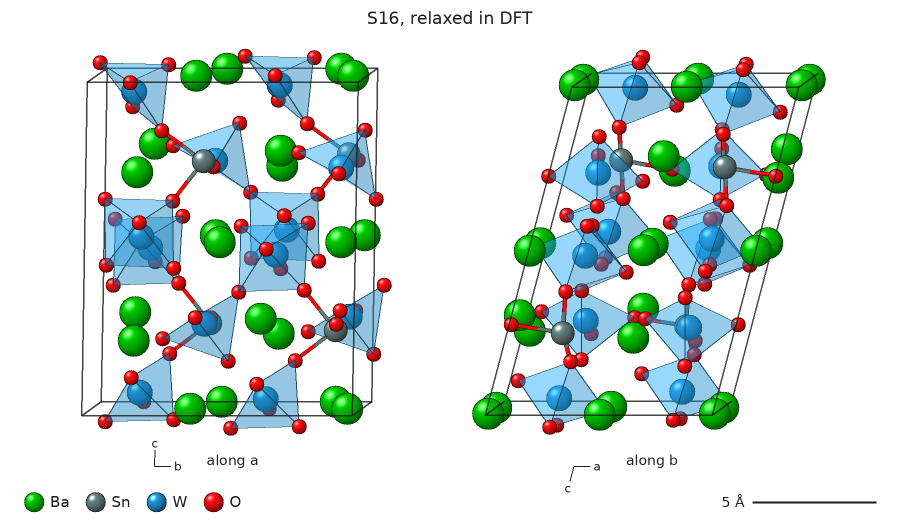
S16, relaxed in DFT, seen along a (left) and along b (right), with its conventional cell outlined. Polyhedra are drawn round W, and the bonds of Ba are left out.

Volume 15.32 Å³/atom. Energy +6.0 meV/atom above DFT's lowest, where the learned potential had +5.7 above its own lowest of these.
On the final k-mesh, 4×4×2, the largest force is 0.024 eV/Å.
The gap is 3.16 eV, and the smallest direct one 3.27 eV.
The valence top lies at k = (0.250, 0.250, 0.000) in the calculated cell's axes, and is 64% O p, 13% Sn p, 13% Sn s and 4% W d. Its inverse masses along x, y and z are 0.67, 0.10 and 0.10 per electron mass.
The conduction bottom lies at k = (0.000, 0.000, 0.000) in the calculated cell's axes, and is 70% W d and 21% O p. Its inverse masses along x, y and z are 0.95, 0.20 and 0.25 per electron mass.
The relaxation and the bands in r²SCAN+rVV10 took 3385 s on 16 CPU cores (AMD EPYC).
In our DFT code, on that code's own k-mesh, r²SCAN without rVV10 gives a gap of 3.17 eV and the hybrid with 22.4% exact exchange 4.67 eV. That share is 1/ε∞, with ε∞ = 4.47 from r²SCAN's linear response for S1, since this one's own ε∞ wasn't calculated. Adding the shift gives 4.67 eV.
The density of states per eV and atom, smeared by 0.1 eV, against the energy in eV from the valence top. An orbital's share counts only what lies in the atoms' spheres. Energies with no states are left out. Columns: total, O p, Sn s, Ba d, W d.
-7.0: 0.09 0.04 0.02 0.00 0.01
-6.8: 0.32 0.12 0.06 0.00 0.02
-6.6: 0.04 0.02 0.01 0.00 0.00
-6.2: 0.02 0.01 0.00 0.00 0.01
-6.0: 0.27 0.15 0.00 0.00 0.07
-5.8: 0.36 0.19 0.00 0.00 0.09
-5.6: 0.23 0.12 0.00 0.00 0.05
-5.4: 0.32 0.17 0.00 0.00 0.07
-5.2: 0.38 0.19 0.00 0.00 0.07
-5.0: 0.58 0.28 0.00 0.00 0.10
-4.8: 0.68 0.32 0.00 0.00 0.12
-4.6: 0.72 0.35 0.00 0.00 0.13
-4.4: 0.76 0.36 0.00 0.00 0.15
-4.2: 0.78 0.37 0.00 0.00 0.15
-4.0: 0.69 0.33 0.00 0.00 0.13
-3.8: 0.66 0.33 0.00 0.00 0.12
-3.6: 0.52 0.28 0.00 0.00 0.09
-3.4: 0.57 0.33 0.01 0.00 0.06
-3.2: 0.50 0.29 0.01 0.00 0.04
-3.0: 0.40 0.24 0.00 0.00 0.02
-2.8: 0.58 0.35 0.00 0.00 0.02
-2.6: 0.70 0.44 0.00 0.00 0.02
-2.4: 0.75 0.47 0.00 0.00 0.01
-2.2: 0.90 0.58 0.00 0.01 0.01
-2.0: 1.00 0.66 0.00 0.01 0.02
-1.8: 1.00 0.67 0.00 0.01 0.01
-1.6: 1.06 0.74 0.00 0.01 0.01
-1.4: 1.11 0.80 0.00 0.00 0.01
-1.2: 1.05 0.77 0.00 0.00 0.01
-1.0: 0.90 0.67 0.00 0.00 0.01
-0.8: 0.63 0.47 0.00 0.00 0.00
-0.6: 0.40 0.30 0.00 0.00 0.00
-0.4: 0.11 0.08 0.00 0.00 0.00
-0.2: 0.22 0.10 0.02 0.00 0.01
0.0: 0.21 0.09 0.02 0.00 0.01
0.2: 0.01 0.00 0.00 0.00 0.00
3.0: 0.01 0.00 0.00 0.00 0.01
3.2: 0.23 0.04 0.00 0.00 0.13
3.4: 0.57 0.11 0.00 0.01 0.29
3.6: 0.73 0.15 0.00 0.01 0.37
3.8: 0.61 0.13 0.00 0.01 0.32
4.0: 0.56 0.12 0.00 0.01 0.30
4.2: 0.59 0.12 0.00 0.01 0.32
4.4: 0.48 0.11 0.00 0.01 0.25
4.6: 0.40 0.09 0.00 0.01 0.19
4.8: 0.15 0.03 0.00 0.01 0.04
5.0: 0.12 0.02 0.00 0.01 0.02
5.2: 0.14 0.02 0.00 0.01 0.02
5.4: 0.32 0.05 0.00 0.02 0.04
5.6: 0.36 0.06 0.00 0.02 0.07
5.8: 0.33 0.05 0.00 0.02 0.08
6.0: 0.27 0.04 0.00 0.02 0.06
6.2: 0.22 0.03 0.00 0.03 0.02
6.4: 0.10 0.01 0.00 0.02 0.01
6.6: 0.29 0.02 0.00 0.05 0.02
6.8: 0.37 0.03 0.00 0.07 0.02
7.0: 0.51 0.04 0.00 0.11 0.03
7.2: 0.50 0.04 0.00 0.11 0.03
7.4: 0.58 0.04 0.00 0.13 0.04
7.6: 0.64 0.05 0.00 0.14 0.04
7.8: 0.68 0.06 0.00 0.16 0.04
8.0: 0.62 0.05 0.00 0.15 0.03

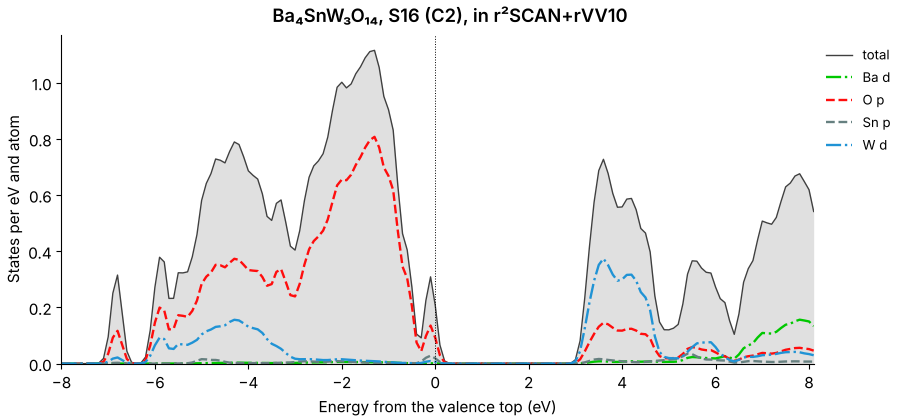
Density of states of S16, smeared by 0.1 eV. The gap on the k-mesh is 3.16 eV. The valence top has most weight on O p, and the conduction bottom on W d. No bands along a path were calculated for this cell of 44 atoms.

S188, an ordered state, has 22 atoms in the cell that was calculated.
Relaxed:
Cm; a 10.126, b 5.836, c 12.189, α 90.0, β 106.0, γ 90.0
Ba 2a 0.202 0.000 0.740
Ba 2a 0.440 0.000 0.480
Ba 2a 0.057 0.000 0.330
Ba 2a 0.322 0.000 0.122
Sn 2a 0.457 0.500 0.025
W 2a 0.070 0.500 0.869
W 2a 0.308 0.500 0.592
W 2a 0.192 0.500 0.233
O 4b 0.210 0.752 0.542
O 2a 0.344 0.500 0.742
O 2a 0.422 0.000 0.921
O 2a 0.466 0.500 0.553
O 4b 0.169 0.751 0.912
O 2a 0.006 0.500 0.716
O 2a 0.324 0.500 0.137
O 4b 0.300 0.267 0.319
O 4b 0.080 0.746 0.138
O 2a 0.065 0.500 0.318
Ba has 7 to 12 O at 2.59–3.17 Å (uncounted ones from 3.25); Sn has 3 O at 2.16–2.17 Å; W has 4 or 6 O at 1.76–2.01 Å, not counting any longer bonds.
By those neighbours, the Ba polyhedra share corners, edges and faces with one another and form a three-dimensional network; no two Sn share an anion; no two W share an anion. All the bonds between cations and anions together form a three-dimensional network.
Volume 15.74 Å³/atom. Energy +25.9 meV/atom above DFT's lowest, where the learned potential had +23.6 above its own lowest of these.
On the final k-mesh, 5×5×2, the largest force is 0.022 eV/Å.
The gap is 2.90 eV, and the smallest direct one 2.94 eV.
The valence top lies at D, and is 55% O p, 23% Sn s, 11% Sn p and 5% W d. Its inverse masses along x, y and z are 0.10, 0.16 and 0.00 per electron mass.
The conduction bottom lies at Y_2, and is 73% W d, 17% O p and 4% Ba d. Its inverse masses along x, y and z are 0.45, 1.31 and 0.03 per electron mass.
The relaxation and the bands in r²SCAN+rVV10 took 717 s on 16 CPU cores (AMD EPYC).
In our DFT code, on that code's own k-mesh, r²SCAN without rVV10 gives a gap of 2.92 eV and the hybrid with 22.4% exact exchange 4.41 eV. That share is 1/ε∞, with ε∞ = 4.47 from r²SCAN's linear response for S1, since this one's own ε∞ wasn't calculated. Adding the shift gives 4.40 eV.

S19, an ordered state, has 44 atoms in the cell that was calculated.
Its relaxation, from the learned potential's structure, with the volume in Å³/atom, the pressure in GPa, the largest force in eV/Å and the energy in meV/atom above the last step's:
15.908 +1.03 0.344 +0.76
16.228 -0.32 0.336 +1.28
16.012 -0.12 0.141 +0.13
16.015 -0.18 0.092 +0.14
15.998 0.00 0.047 +0.02
15.996 -0.03 0.046 +0.05
16.001 -0.04 0.011 0.00
Relaxed:
P1; a 8.876, b 9.195, c 9.293, α 96.6, β 103.1, γ 104.3
Ba 0.859 0.751 0.754
Ba 0.991 0.301 0.720
Ba 0.215 0.807 0.221
Ba 0.592 0.275 0.233
Ba 0.320 0.765 0.762
Ba 0.470 0.277 0.706
Ba 0.735 0.780 0.235
Ba 0.098 0.279 0.253
Sn 0.484 0.580 0.452
Sn 0.736 0.056 0.944
W 0.622 0.977 0.541
W 0.858 0.498 0.021
W 0.196 0.064 0.957
W 0.945 0.553 0.453
W 0.097 0.996 0.518
W 0.376 0.492 0.007
O 0.286 0.954 0.544
O 0.066 0.512 0.044
O 0.567 0.461 0.009
O 0.814 0.007 0.504
O 0.970 0.783 0.486
O 0.165 0.207 0.539
O 0.308 0.486 0.805
O 0.082 0.020 0.721
O 0.408 0.697 0.053
O 0.222 0.296 0.971
O 0.021 0.981 0.312
O 0.396 0.474 0.223
O 0.278 0.101 0.159
O 0.138 0.588 0.407
O 0.887 0.345 0.422
O 0.714 0.559 0.454
O 0.019 0.577 0.657
O 0.976 0.070 0.958
O 0.387 0.098 0.903
O 0.153 0.858 0.938
O 0.866 0.700 0.026
O 0.795 0.282 0.050
O 0.844 0.537 0.229
O 0.511 0.801 0.385
O 0.590 0.831 0.668
O 0.533 0.110 0.452
O 0.692 0.119 0.732
O 0.774 0.448 0.819
Ba has 7 to 10 O at 2.59–3.19 Å (uncounted ones from 3.20); Sn has 3 O at 2.07–2.16 Å; W has 5 or 6 O at 1.78–2.14 Å, not counting any longer bonds.
By those neighbours, the Ba polyhedra share corners and edges with one another and form a three-dimensional network; no two Sn share an anion; the W polyhedra share corners with one another and form isolated groups. All the bonds between cations and anions together form a three-dimensional network.

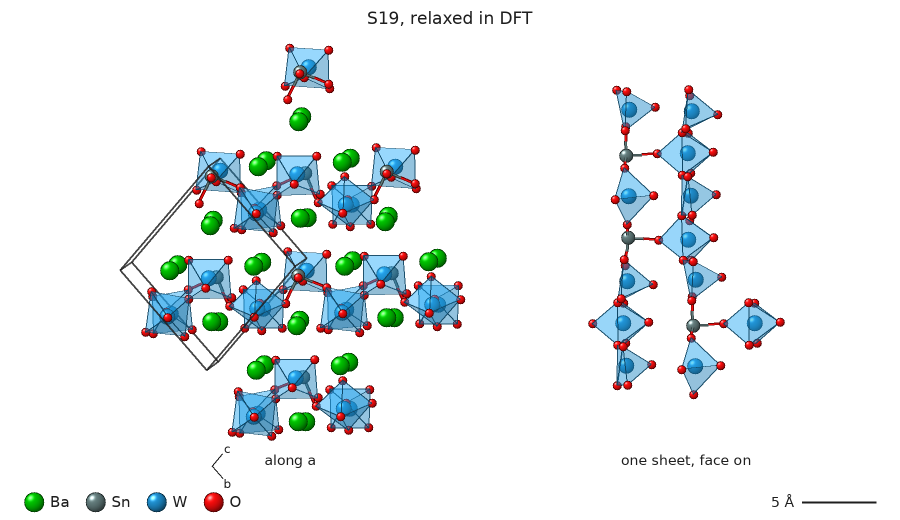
S19, relaxed in DFT, seen along a (left) and as one sheet, face on (right), with its conventional cell outlined. Polyhedra are drawn round W, and the bonds of Ba are left out.

Volume 16.00 Å³/atom. Energy +7.9 meV/atom above DFT's lowest, where the learned potential had +6.1 above its own lowest of these.
On the final k-mesh, 3×3×3, the largest force is 0.012 eV/Å.
The gap is 2.97 eV, and the smallest direct one 3.03 eV.
The valence top lies at k = (-0.333, -0.333, 0.333) in the calculated cell's axes, and is 64% O p, 14% Sn s, 11% Sn p and 5% W d. Its inverse masses along x, y and z are 0.30, 0.07 and 0.23 per electron mass.
The conduction bottom lies at k = (0.000, 0.000, 0.000) in the calculated cell's axes, and is 71% W d and 22% O p. Its inverse masses along x, y and z are -0.01, 0.26 and 0.53 per electron mass.
The relaxation and the bands in r²SCAN+rVV10 took 7060 s on 16 CPU cores (AMD EPYC).
In our DFT code, on that code's own k-mesh, r²SCAN without rVV10 gives a gap of 2.93 eV and the hybrid with 22.4% exact exchange 4.43 eV. That share is 1/ε∞, with ε∞ = 4.47 from r²SCAN's linear response for S1, since this one's own ε∞ wasn't calculated. Adding the shift gives 4.48 eV.
The density of states per eV and atom, smeared by 0.1 eV, against the energy in eV from the valence top. An orbital's share counts only what lies in the atoms' spheres. Energies with no states are left out. Columns: total, O p, Ba d, W d.
-7.2: 0.03 0.01 0.00 0.00
-7.0: 0.22 0.08 0.00 0.02
-6.8: 0.19 0.07 0.00 0.01
-6.6: 0.02 0.01 0.00 0.00
-6.0: 0.13 0.07 0.00 0.03
-5.8: 0.52 0.27 0.00 0.12
-5.6: 0.52 0.27 0.00 0.12
-5.4: 0.36 0.18 0.00 0.08
-5.2: 0.52 0.25 0.00 0.10
-5.0: 0.75 0.36 0.00 0.15
-4.8: 0.78 0.37 0.00 0.15
-4.6: 0.81 0.39 0.00 0.16
-4.4: 0.66 0.32 0.00 0.13
-4.2: 0.67 0.34 0.00 0.12
-4.0: 0.67 0.34 0.00 0.13
-3.8: 0.61 0.32 0.00 0.10
-3.6: 0.62 0.35 0.00 0.07
-3.4: 0.51 0.29 0.00 0.04
-3.2: 0.39 0.23 0.00 0.02
-3.0: 0.59 0.36 0.00 0.02
-2.8: 0.77 0.48 0.00 0.02
-2.6: 0.77 0.49 0.00 0.02
-2.4: 0.75 0.48 0.00 0.01
-2.2: 0.93 0.61 0.01 0.01
-2.0: 1.00 0.68 0.01 0.01
-1.8: 1.08 0.75 0.01 0.01
-1.6: 1.15 0.81 0.01 0.01
-1.4: 1.00 0.72 0.00 0.01
-1.2: 0.74 0.54 0.00 0.00
-1.0: 0.80 0.59 0.00 0.00
-0.8: 0.43 0.32 0.00 0.00
-0.6: 0.12 0.09 0.00 0.00
-0.4: 0.11 0.05 0.00 0.00
-0.2: 0.18 0.08 0.00 0.00
0.0: 0.15 0.07 0.00 0.00
0.2: 0.01 0.00 0.00 0.00
2.8: 0.02 0.00 0.00 0.01
3.0: 0.22 0.04 0.00 0.11
3.2: 0.32 0.06 0.00 0.16
3.4: 0.52 0.10 0.01 0.27
3.6: 0.58 0.11 0.01 0.30
3.8: 0.72 0.15 0.01 0.38
4.0: 0.71 0.15 0.01 0.37
4.2: 0.60 0.13 0.01 0.29
4.4: 0.45 0.09 0.01 0.19
4.6: 0.22 0.04 0.01 0.07
4.8: 0.33 0.05 0.01 0.08
5.0: 0.30 0.05 0.01 0.06
5.2: 0.20 0.03 0.01 0.04
5.4: 0.38 0.06 0.02 0.08
5.6: 0.27 0.04 0.02 0.04
5.8: 0.10 0.01 0.01 0.01
6.0: 0.16 0.02 0.02 0.01
6.2: 0.22 0.02 0.03 0.01
6.4: 0.42 0.04 0.07 0.03
6.6: 0.42 0.04 0.07 0.03
6.8: 0.49 0.04 0.09 0.04
7.0: 0.54 0.04 0.11 0.04
7.2: 0.60 0.05 0.13 0.04
7.4: 0.60 0.05 0.13 0.04
7.6: 0.68 0.05 0.16 0.04

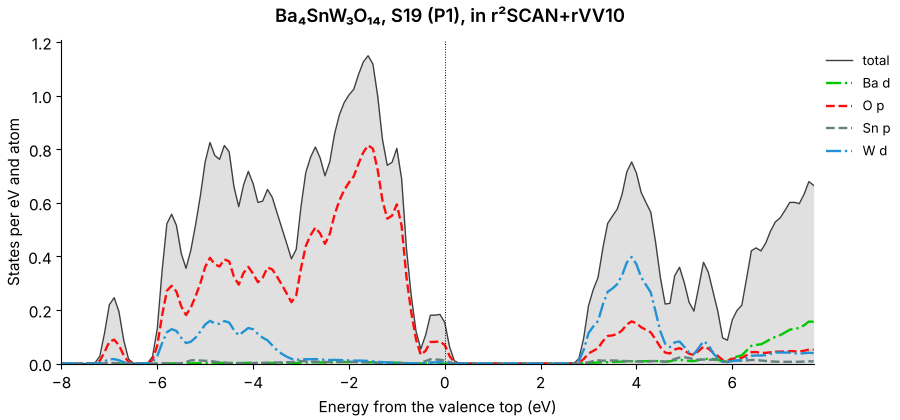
Density of states of S19, smeared by 0.1 eV. The gap on the k-mesh is 2.97 eV. The valence top has most weight on O p, and the conduction bottom on W d. No bands along a path were calculated for this cell of 44 atoms.

S2, an ordered state, has 44 atoms in the cell that was calculated.
Its relaxation, from the learned potential's structure, with the volume in Å³/atom, the pressure in GPa, the largest force in eV/Å and the energy in meV/atom above the last step's:
15.202 +1.17 0.352 +0.78
15.507 +0.06 0.336 +1.20
15.341 -0.17 0.063 +0.11
15.314 -0.06 0.081 +0.07
15.306 +0.07 0.022 0.00
Relaxed:
Cm; a 8.516, b 11.556, c 14.326, α 90.0, β 107.2, γ 90.0
Ba 4b 0.372 0.742 0.519
Ba 2a 0.000 0.000 0.763
Ba 2a 0.532 0.000 0.791
Ba 4b 0.349 0.760 0.019
Ba 2a 0.969 0.000 0.269
Ba 2a 0.484 0.000 0.290
Sn 2a 0.159 0.000 0.544
Sn 2a 0.098 0.000 0.040
W 4b 0.269 0.750 0.750
W 2a 0.629 0.000 0.550
W 4b 0.696 0.247 0.247
W 2a 0.630 0.000 0.048
O 4b 0.583 0.118 0.962
O 2a 0.419 0.000 0.580
O 2a 0.854 0.000 0.568
O 4b 0.258 0.870 0.830
O 4b 0.810 0.857 0.847
O 4b 0.688 0.125 0.660
O 4b 0.168 0.144 0.633
O 4b 0.474 0.239 0.738
O 4b 0.579 0.119 0.464
O 2a 0.439 0.000 0.083
O 2a 0.868 0.000 0.063
O 4b 0.249 0.871 0.329
O 4b 0.792 0.856 0.343
O 4b 0.708 0.128 0.155
O 4b 0.161 0.144 0.133
O 4b 0.481 0.232 0.237
Ba has 9 to 11 O at 2.60–3.19 Å (uncounted ones from 3.14); Sn has 3 O at 2.07–2.12 Å; W has 5 or 6 O at 1.80–2.09 Å, not counting any longer bonds.
By those neighbours, the Ba polyhedra share corners, edges and faces with one another and form a three-dimensional network; no two Sn share an anion; the W polyhedra share corners with one another and form isolated groups. All the bonds between cations and anions together form a three-dimensional network.

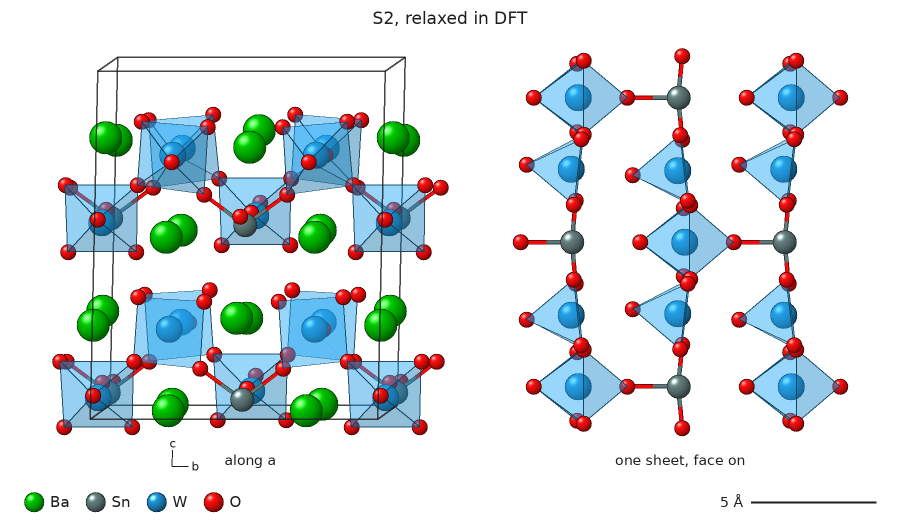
S2, relaxed in DFT, seen along a (left) and as one sheet, face on (right), with its conventional cell outlined. Polyhedra are drawn round W, and the bonds of Ba are left out.

Volume 15.31 Å³/atom. Energy +0.6 meV/atom above DFT's lowest, where the learned potential had +0.1 above its own lowest of these.
On the final k-mesh, 4×4×2, the largest force is 0.023 eV/Å.
The gap is 3.01 eV, and direct.
The valence top lies at k = (0.000, 0.000, 0.000) in the calculated cell's axes, and is 60% O p, 16% Sn s, 12% Sn p and 4% W d. Its inverse masses along x, y and z are 0.04, 0.00 and 0.51 per electron mass.
The conduction bottom lies at k = (0.000, 0.000, 0.000) in the calculated cell's axes, and is 70% W d, 19% O p and 3% Ba d. Its inverse masses along x, y and z are 0.22, 1.62 and 0.57 per electron mass.
The relaxation and the bands in r²SCAN+rVV10 took 5874 s on 16 CPU cores (Intel(R) Xeon(R) Processor @ 2.80GHz).
In our DFT code, on that code's own k-mesh, r²SCAN without rVV10 gives a gap of 3.02 eV and the hybrid with 22.4% exact exchange 4.49 eV. That share is 1/ε∞, with ε∞ = 4.47 from r²SCAN's linear response for S1, since this one's own ε∞ wasn't calculated. Adding the shift gives 4.49 eV.
The density of states per eV and atom, smeared by 0.1 eV, against the energy in eV from the valence top. An orbital's share counts only what lies in the atoms' spheres. Energies with no states are left out. Columns: total, O p, Sn s, Ba d, W d.
-7.2: 0.01 0.00 0.00 0.00 0.00
-7.0: 0.17 0.06 0.04 0.00 0.01
-6.8: 0.25 0.09 0.05 0.00 0.02
-6.6: 0.03 0.01 0.01 0.00 0.00
-6.2: 0.06 0.03 0.00 0.00 0.01
-6.0: 0.16 0.08 0.00 0.00 0.04
-5.8: 0.56 0.29 0.00 0.00 0.13
-5.6: 0.44 0.23 0.00 0.00 0.10
-5.4: 0.10 0.05 0.00 0.00 0.02
-5.2: 0.49 0.25 0.00 0.00 0.09
-5.0: 0.79 0.39 0.00 0.00 0.14
-4.8: 0.79 0.38 0.00 0.00 0.14
-4.6: 0.75 0.35 0.00 0.00 0.14
-4.4: 0.76 0.36 0.00 0.00 0.15
-4.2: 0.65 0.32 0.00 0.00 0.13
-4.0: 0.71 0.35 0.00 0.00 0.14
-3.8: 0.51 0.26 0.00 0.00 0.09
-3.6: 0.48 0.27 0.00 0.00 0.06
-3.4: 0.55 0.32 0.01 0.00 0.05
-3.2: 0.39 0.23 0.00 0.00 0.02
-3.0: 0.44 0.26 0.00 0.00 0.01
-2.8: 0.69 0.42 0.00 0.00 0.02
-2.6: 0.73 0.46 0.00 0.00 0.01
-2.4: 0.92 0.58 0.00 0.01 0.01
-2.2: 0.92 0.59 0.00 0.01 0.01
-2.0: 0.96 0.63 0.00 0.01 0.01
-1.8: 1.04 0.71 0.00 0.01 0.01
-1.6: 1.16 0.82 0.00 0.01 0.01
-1.4: 1.27 0.92 0.00 0.01 0.01
-1.2: 0.75 0.55 0.00 0.00 0.01
-1.0: 0.78 0.58 0.00 0.00 0.00
-0.8: 0.65 0.49 0.00 0.00 0.00
-0.6: 0.12 0.09 0.00 0.00 0.00
-0.4: 0.01 0.01 0.00 0.00 0.00
-0.2: 0.19 0.08 0.02 0.00 0.01
0.0: 0.24 0.10 0.02 0.00 0.01
0.2: 0.01 0.01 0.00 0.00 0.00
3.0: 0.05 0.01 0.00 0.00 0.03
3.2: 0.34 0.06 0.00 0.00 0.18
3.4: 0.52 0.10 0.00 0.01 0.26
3.6: 0.59 0.12 0.00 0.01 0.30
3.8: 0.77 0.16 0.00 0.01 0.40
4.0: 0.70 0.15 0.00 0.01 0.38
4.2: 0.74 0.16 0.00 0.01 0.40
4.4: 0.44 0.10 0.00 0.01 0.22
4.6: 0.20 0.04 0.00 0.01 0.06
4.8: 0.13 0.02 0.00 0.01 0.02
5.0: 0.11 0.01 0.00 0.00 0.03
5.2: 0.13 0.02 0.00 0.01 0.03
5.4: 0.27 0.04 0.01 0.01 0.04
5.6: 0.31 0.05 0.01 0.02 0.07
5.8: 0.28 0.04 0.01 0.02 0.04
6.0: 0.20 0.03 0.00 0.02 0.02
6.2: 0.16 0.02 0.00 0.02 0.01
6.4: 0.16 0.01 0.00 0.02 0.01
6.6: 0.27 0.03 0.00 0.05 0.03
6.8: 0.52 0.05 0.00 0.10 0.05
7.0: 0.52 0.05 0.00 0.10 0.04
7.2: 0.62 0.05 0.00 0.13 0.04
7.4: 0.65 0.05 0.00 0.15 0.04
7.6: 0.62 0.05 0.00 0.15 0.03
7.8: 0.59 0.05 0.00 0.14 0.03
8.0: 0.63 0.05 0.00 0.16 0.03

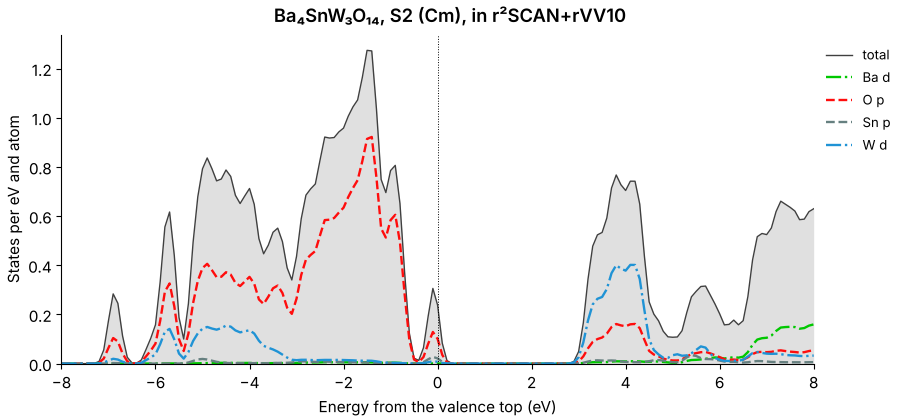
Density of states of S2, smeared by 0.1 eV. The gap on the k-mesh is 3.01 eV. The valence top has most weight on O p, and the conduction bottom on W d. No bands along a path were calculated for this cell of 44 atoms.

S20, an ordered state, has 22 atoms in the cell that was calculated.
Its relaxation, from the learned potential's structure, with the volume in Å³/atom, the pressure in GPa, the largest force in eV/Å and the energy in meV/atom above the last step's:
15.740 +1.04 0.341 +0.74
16.056 -0.30 0.333 +1.67
15.922 -0.57 0.137 +0.65
15.826 -0.02 0.069 +0.09
15.811 +0.11 0.053 +0.07
15.812 +0.06 0.023 0.00
Relaxed:
Cm; a 8.793, b 11.578, c 7.209, α 90.0, β 108.6, γ 90.0
Ba 2a 0.482 0.500 0.888
Ba 2a 0.982 0.500 0.057
Ba 4b 0.187 0.225 0.459
Sn 2a 0.055 0.500 0.619
W 2a 0.392 0.500 0.374
W 4b 0.239 0.252 0.996
O 4b 0.759 0.639 0.829
O 4b 0.280 0.610 0.156
O 4b 0.043 0.777 0.007
O 4b 0.201 0.365 0.780
O 4b 0.864 0.325 0.216
O 2a 0.167 0.500 0.417
O 2a 0.572 0.500 0.303
O 4b 0.943 0.879 0.544
Ba has 7 to 10 O at 2.59–3.20 Å (uncounted ones from 3.28); Sn has 3 O at 2.00–2.12 Å; W has 5 or 6 O at 1.78–2.10 Å, not counting any longer bonds.
By those neighbours, the Ba polyhedra share corners, edges and faces with one another and form a three-dimensional network; no two Sn share an anion; the W polyhedra share corners with one another and form isolated groups. All the bonds between cations and anions together form a three-dimensional network.

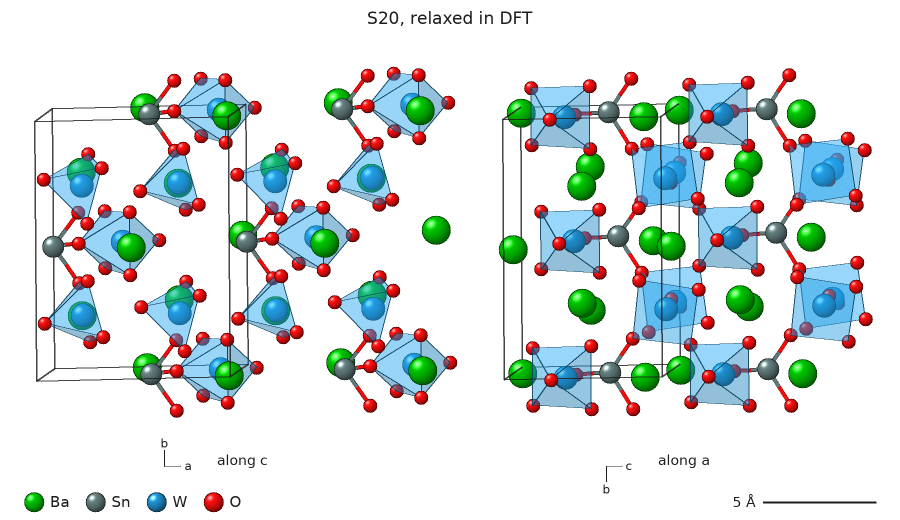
S20, relaxed in DFT, seen along c (left) and along a (right), with its conventional cell outlined. Polyhedra are drawn round W, and the bonds of Ba are left out.

Volume 15.81 Å³/atom. Energy +7.2 meV/atom above DFT's lowest, where the learned potential had +6.2 above its own lowest of these.
On the final k-mesh, 4×4×4, the largest force is 0.022 eV/Å.
The gap is 3.47 eV, and the smallest direct one 3.50 eV.
The valence top lies at L_2, and is 62% O p, 15% Sn p and 14% Sn s. Its inverse masses along x, y and z are 0.13, 0.02 and 0.15 per electron mass.
The conduction bottom lies at M, and is 53% W d, 17% O p, 16% Sn p, 4% Ba d and 4% O s. Its inverse masses along x, y and z are 0.92, 0.20 and 0.35 per electron mass.
The relaxation and the bands in r²SCAN+rVV10 took 2281 s on 16 CPU cores (Intel(R) Xeon(R) Processor).
In our DFT code, on that code's own k-mesh, r²SCAN without rVV10 gives a gap of 3.53 eV and the hybrid with 22.4% exact exchange 5.04 eV. That share is 1/ε∞, with ε∞ = 4.47 from r²SCAN's linear response for S1, since this one's own ε∞ wasn't calculated. Adding the shift gives 4.98 eV.
The bands nearest the valence top, in eV from it:
Γ: -1.12 -1.08 -0.99 -0.85 -0.82 -0.69 -0.30 -0.04 3.58 3.77 3.78 3.91 3.98 4.24 4.35 4.69
Y: -1.08 -1.06 -0.97 -0.82 -0.80 -0.57 -0.43 -0.09 3.52 3.90 3.91 3.97 4.19 4.36 4.45 4.60
M: -1.12 -1.07 -0.94 -0.90 -0.74 -0.65 -0.30 -0.03 3.47 3.52 3.88 3.94 4.00 4.21 4.38 4.63
A: -1.08 -1.03 -0.95 -0.92 -0.76 -0.66 -0.25 -0.11 3.59 3.72 3.77 4.14 4.18 4.35 4.37 4.58
L_2: -1.20 -1.10 -1.03 -0.96 -0.71 -0.60 -0.30 0.00 3.56 3.69 3.85 4.01 4.19 4.24 4.39 4.65
V_2: -1.16 -1.01 -0.97 -0.89 -0.80 -0.69 -0.39 -0.01 3.65 3.77 3.91 3.96 4.19 4.31 4.38 4.64
0.5 of the way from Γ to Y: -1.15 -1.07 -0.95 -0.88 -0.78 -0.63 -0.42 -0.01 3.62 3.79 3.88 3.89 4.11 4.21 4.45 4.65
0.5 of the way from Y to M: -1.09 -1.08 -0.99 -0.93 -0.69 -0.64 -0.37 -0.06 3.52 3.64 3.89 3.95 4.16 4.21 4.44 4.63
0.5 of the way from M to A: -1.11 -1.04 -0.93 -0.92 -0.74 -0.70 -0.30 -0.05 3.54 3.69 3.82 3.96 4.10 4.22 4.37 4.68
0.5 of the way from A to Γ: -1.11 -1.06 -0.96 -0.87 -0.79 -0.71 -0.27 -0.07 3.58 3.75 3.78 4.07 4.09 4.21 4.33 4.67
0.5 of the way from L_2 to Γ: -1.15 -1.11 -1.01 -0.90 -0.77 -0.66 -0.30 -0.01 3.62 3.70 3.79 3.97 4.09 4.19 4.38 4.67
0.5 of the way from Γ to V_2: -1.12 -1.07 -0.97 -0.86 -0.82 -0.69 -0.35 -0.02 3.61 3.78 3.86 3.92 4.10 4.21 4.40 4.67
The density of states per eV and atom, smeared by 0.1 eV, against the energy in eV from the valence top. An orbital's share counts only what lies in the atoms' spheres. Energies with no states are left out. Columns: total, O p, Sn s, Ba d, W d.
-6.8: 0.02 0.01 0.00 0.00 0.00
-6.6: 0.31 0.11 0.06 0.00 0.02
-6.4: 0.13 0.05 0.03 0.00 0.01
-5.8: 0.06 0.03 0.00 0.00 0.01
-5.6: 0.54 0.28 0.00 0.00 0.13
-5.4: 0.45 0.24 0.00 0.00 0.11
-5.2: 0.20 0.10 0.00 0.00 0.04
-5.0: 0.15 0.07 0.00 0.00 0.03
-4.8: 0.86 0.42 0.00 0.00 0.16
-4.6: 0.87 0.42 0.00 0.00 0.16
-4.4: 0.68 0.33 0.00 0.00 0.13
-4.2: 0.77 0.37 0.00 0.00 0.15
-4.0: 0.73 0.35 0.00 0.00 0.14
-3.8: 0.69 0.34 0.00 0.00 0.13
-3.6: 0.60 0.30 0.00 0.00 0.11
-3.4: 0.49 0.26 0.01 0.00 0.07
-3.2: 0.63 0.36 0.01 0.00 0.07
-3.0: 0.49 0.29 0.00 0.00 0.03
-2.8: 0.38 0.23 0.00 0.00 0.01
-2.6: 0.60 0.37 0.00 0.00 0.01
-2.4: 0.88 0.55 0.00 0.01 0.02
-2.2: 0.96 0.61 0.00 0.01 0.02
-2.0: 0.86 0.56 0.00 0.01 0.01
-1.8: 0.91 0.61 0.00 0.01 0.01
-1.6: 0.93 0.64 0.00 0.00 0.01
-1.4: 1.12 0.79 0.00 0.01 0.01
-1.2: 1.12 0.81 0.00 0.01 0.01
-1.0: 1.04 0.76 0.00 0.00 0.01
-0.8: 0.75 0.55 0.00 0.00 0.00
-0.6: 0.44 0.32 0.00 0.00 0.00
-0.4: 0.30 0.23 0.00 0.00 0.00
-0.2: 0.25 0.16 0.01 0.00 0.00
0.0: 0.34 0.15 0.03 0.00 0.01
0.2: 0.03 0.01 0.00 0.00 0.00
3.4: 0.08 0.01 0.00 0.00 0.04
3.6: 0.53 0.10 0.00 0.01 0.26
3.8: 0.69 0.13 0.00 0.01 0.35
4.0: 0.64 0.13 0.00 0.01 0.33
4.2: 0.70 0.15 0.00 0.01 0.37
4.4: 0.51 0.11 0.00 0.01 0.28
4.6: 0.52 0.12 0.00 0.01 0.26
4.8: 0.53 0.12 0.00 0.01 0.24
5.0: 0.31 0.06 0.00 0.01 0.09
5.2: 0.38 0.06 0.00 0.01 0.09
5.4: 0.23 0.04 0.00 0.01 0.05
5.6: 0.19 0.03 0.00 0.00 0.07
5.8: 0.12 0.02 0.00 0.01 0.02
6.0: 0.31 0.04 0.01 0.04 0.03
6.2: 0.13 0.01 0.00 0.02 0.01
6.4: 0.22 0.02 0.00 0.03 0.02
6.6: 0.47 0.05 0.01 0.06 0.07
6.8: 0.32 0.03 0.01 0.05 0.03
7.0: 0.30 0.02 0.00 0.06 0.02
7.2: 0.61 0.05 0.00 0.12 0.04
7.4: 0.60 0.05 0.00 0.13 0.04
7.6: 0.71 0.05 0.00 0.16 0.04
7.8: 0.71 0.06 0.00 0.16 0.04
8.0: 0.73 0.06 0.00 0.17 0.04

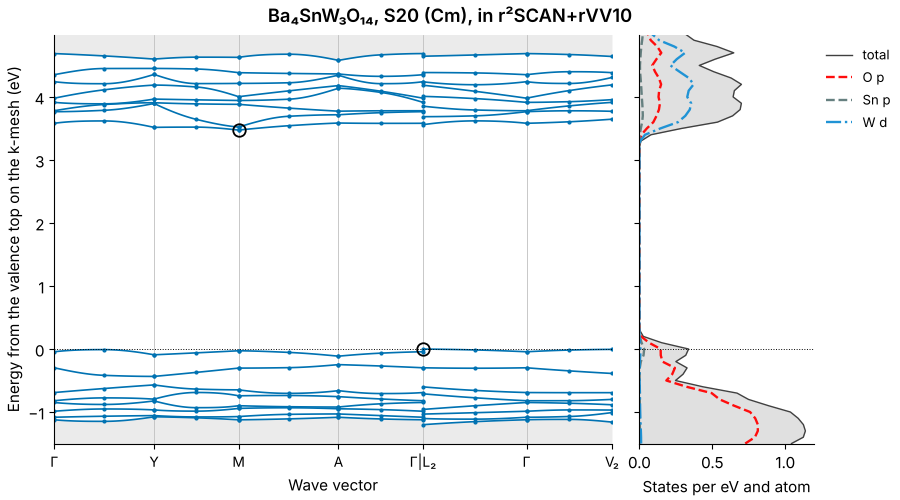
Bands and density of states of S20, in its cell of 22 atoms. The gap is 3.47 eV and indirect. The valence top lies at L₂ with most weight on O p, and the conduction bottom at M with most on W d. Dots are calculated levels and lines join them in order of energy; only 16 bands round the valence top were kept, and any others lie in the grey areas. Rings mark the band edges.

S22, an ordered state, has 22 atoms in the cell that was calculated.
Its relaxation, from the learned potential's structure, with the volume in Å³/atom, the pressure in GPa, the largest force in eV/Å and the energy in meV/atom above the last step's:
15.407 +1.10 0.348 +0.94
15.717 +0.06 0.289 +1.25
15.492 +0.02 0.058 +0.09
15.464 -0.08 0.057 +0.05
15.448 0.00 0.035 0.00
Relaxed:
P1; a 5.819, b 7.186, c 8.535, α 72.2, β 89.5, γ 89.7
Ba 0.513 0.056 0.083
Ba 0.525 0.020 0.606
Ba 0.009 0.509 0.755
Ba 0.006 0.530 0.223
Sn 0.506 0.570 0.461
W 0.509 0.579 0.984
W 0.013 0.970 0.353
W 0.017 0.982 0.838
O 0.783 0.789 0.940
O 0.250 0.794 0.946
O 0.790 0.168 0.804
O 0.194 0.718 0.442
O 0.005 0.976 0.141
O 0.024 0.933 0.643
O 0.820 0.166 0.359
O 0.240 0.169 0.805
O 0.273 0.108 0.347
O 0.746 0.789 0.428
O 0.511 0.625 0.198
O 0.509 0.636 0.758
O 0.277 0.404 0.028
O 0.738 0.401 0.027
Ba has 8 to 11 O at 2.58–3.26 Å (uncounted ones from 3.21); Sn has 3 O at 2.06–2.16 Å; W has 5 or 6 O at 1.80–2.15 Å, not counting any longer bonds.
By those neighbours, the Ba polyhedra share corners, edges and faces with one another and form a three-dimensional network; no two Sn share an anion; the W polyhedra share corners with one another and form isolated groups and chains. All the bonds between cations and anions together form a three-dimensional network.

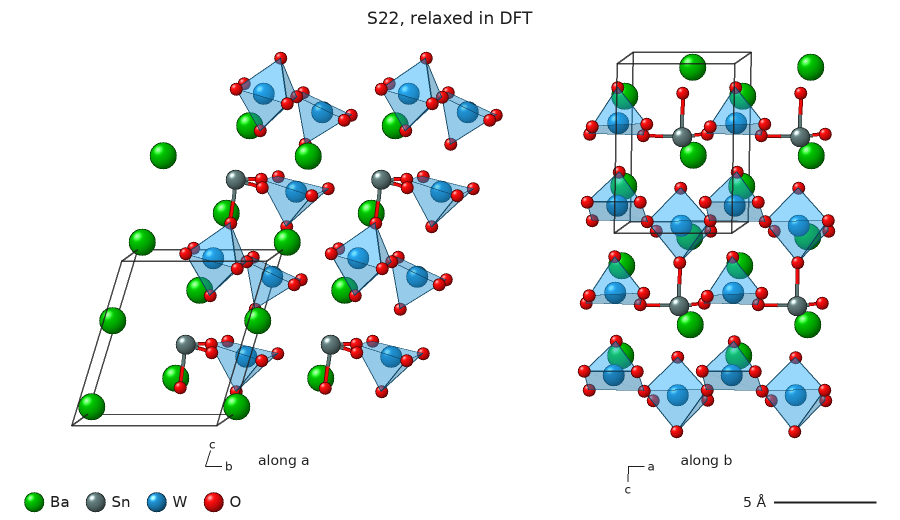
S22, relaxed in DFT, seen along a (left) and along b (right), with its conventional cell outlined. Polyhedra are drawn round W, and the bonds of Ba are left out.

Volume 15.45 Å³/atom. Energy +7.7 meV/atom above DFT's lowest, where the learned potential had +6.7 above its own lowest of these.
On the final k-mesh, 4×4×3, the largest force is 0.038 eV/Å.
The gap is 2.77 eV, and the smallest direct one 2.83 eV.
The valence top lies at X, and is 62% O p, 15% Sn s, 13% Sn p and 3% W d. Its inverse masses along x, y and z are 0.30, 0.61 and 0.43 per electron mass.
The conduction bottom lies at Γ, and is 70% W d, 22% O p and 3% Ba d. Its inverse masses along x, y and z are 1.65, 0.25 and 0.06 per electron mass.
The relaxation and the bands in r²SCAN+rVV10 took 1599 s on 16 CPU cores (AMD EPYC).
In our DFT code, on that code's own k-mesh, r²SCAN without rVV10 gives a gap of 2.83 eV and the hybrid with 22.4% exact exchange 4.29 eV. That share is 1/ε∞, with ε∞ = 4.47 from r²SCAN's linear response for S1, since this one's own ε∞ wasn't calculated. Adding the shift gives 4.23 eV.
The bands nearest the valence top, in eV from it:
Γ: -1.38 -1.29 -1.25 -1.12 -1.05 -0.89 -0.77 -0.27 2.77 3.25 3.33 3.53 3.61 3.99 4.08 4.12
X: -1.39 -1.37 -1.28 -1.08 -1.02 -0.89 -0.73 0.00 2.83 3.34 3.44 3.54 3.62 3.89 3.93 4.02
Y: -1.58 -1.36 -1.27 -1.19 -1.06 -0.96 -0.90 -0.14 3.29 3.41 3.59 3.67 3.77 3.80 3.99 4.02
Z: -1.46 -1.30 -1.28 -1.25 -1.09 -0.99 -0.79 -0.17 2.78 3.30 3.51 3.60 3.68 3.71 4.12 4.16
R: -1.51 -1.50 -1.42 -1.30 -1.16 -1.16 -0.95 -0.17 3.48 3.54 3.64 3.75 3.81 3.86 3.92 3.94
T: -1.56 -1.53 -1.30 -1.25 -1.10 -1.06 -0.97 -0.22 3.20 3.59 3.64 3.71 3.77 3.83 3.90 4.00
U: -1.49 -1.46 -1.26 -1.22 -1.03 -0.99 -0.73 -0.10 2.80 3.29 3.61 3.66 3.71 3.80 3.95 4.03
V: -1.53 -1.47 -1.26 -1.16 -1.13 -1.08 -0.93 -0.20 3.35 3.51 3.72 3.79 3.84 3.87 3.96 4.04
0.5 of the way from Γ to X: -1.46 -1.37 -1.27 -1.10 -1.03 -0.89 -0.75 -0.12 2.81 3.29 3.42 3.49 3.60 3.95 4.01 4.05
0.5 of the way from Y to Γ: -1.45 -1.40 -1.23 -1.12 -1.03 -0.94 -0.87 -0.20 3.12 3.25 3.45 3.61 3.72 3.88 3.92 4.11
0.5 of the way from Γ to Z: -1.43 -1.29 -1.28 -1.18 -1.04 -0.95 -0.78 -0.22 2.77 3.27 3.42 3.51 3.67 3.93 4.04 4.14
0.5 of the way from R to Γ: -1.49 -1.45 -1.34 -1.20 -1.07 -0.98 -0.88 -0.19 3.16 3.31 3.52 3.64 3.76 3.88 3.92 4.07
0.5 of the way from Γ to T: -1.47 -1.44 -1.26 -1.17 -1.04 -0.97 -0.89 -0.19 3.13 3.27 3.52 3.63 3.78 3.82 3.96 4.03
0.5 of the way from U to Γ: -1.44 -1.38 -1.26 -1.22 -1.03 -0.95 -0.75 -0.19 2.79 3.28 3.47 3.54 3.70 3.91 3.99 4.06
0.5 of the way from Γ to V: -1.49 -1.41 -1.30 -1.14 -1.04 -0.94 -0.88 -0.17 3.16 3.33 3.45 3.59 3.69 3.90 3.95 4.08
The density of states per eV and atom, smeared by 0.1 eV, against the energy in eV from the valence top. An orbital's share counts only what lies in the atoms' spheres. Energies with no states are left out. Columns: total, O p, Sn s, Ba d, W d.
-7.2: 0.04 0.01 0.01 0.00 0.00
-7.0: 0.27 0.10 0.06 0.00 0.02
-6.8: 0.14 0.05 0.03 0.00 0.01
-6.4: 0.01 0.00 0.00 0.00 0.00
-6.2: 0.11 0.06 0.00 0.00 0.03
-6.0: 0.12 0.06 0.00 0.00 0.03
-5.8: 0.56 0.29 0.00 0.00 0.14
-5.6: 0.43 0.22 0.00 0.00 0.09
-5.4: 0.19 0.10 0.00 0.00 0.03
-5.2: 0.66 0.33 0.00 0.00 0.12
-5.0: 0.80 0.39 0.00 0.00 0.15
-4.8: 0.65 0.31 0.00 0.00 0.12
-4.6: 0.88 0.42 0.00 0.00 0.17
-4.4: 0.86 0.41 0.00 0.00 0.17
-4.2: 0.75 0.37 0.00 0.00 0.14
-4.0: 0.61 0.30 0.00 0.00 0.12
-3.8: 0.39 0.22 0.00 0.00 0.06
-3.6: 0.44 0.25 0.00 0.00 0.05
-3.4: 0.51 0.30 0.01 0.00 0.04
-3.2: 0.37 0.22 0.00 0.00 0.02
-3.0: 0.51 0.31 0.00 0.00 0.01
-2.8: 0.75 0.46 0.00 0.00 0.01
-2.6: 0.83 0.52 0.00 0.01 0.01
-2.4: 0.87 0.55 0.00 0.01 0.02
-2.2: 0.97 0.63 0.00 0.01 0.02
-2.0: 0.98 0.66 0.00 0.01 0.01
-1.8: 1.07 0.74 0.00 0.01 0.01
-1.6: 1.25 0.89 0.00 0.01 0.01
-1.4: 1.02 0.74 0.00 0.00 0.01
-1.2: 0.82 0.60 0.00 0.00 0.01
-1.0: 0.85 0.64 0.00 0.00 0.00
-0.8: 0.33 0.25 0.00 0.00 0.00
-0.6: 0.03 0.02 0.00 0.00 0.00
-0.4: 0.03 0.01 0.00 0.00 0.00
-0.2: 0.30 0.13 0.03 0.00 0.01
0.0: 0.12 0.05 0.01 0.00 0.00
2.6: 0.01 0.00 0.00 0.00 0.01
2.8: 0.09 0.02 0.00 0.00 0.05
3.0: 0.07 0.01 0.00 0.00 0.04
3.2: 0.34 0.06 0.00 0.00 0.16
3.4: 0.53 0.10 0.00 0.01 0.25
3.6: 0.81 0.17 0.00 0.01 0.41
3.8: 0.85 0.18 0.00 0.01 0.45
4.0: 0.92 0.20 0.00 0.01 0.50
4.2: 0.48 0.10 0.00 0.01 0.26
4.4: 0.18 0.03 0.00 0.01 0.05
4.6: 0.22 0.04 0.00 0.01 0.05
4.8: 0.12 0.02 0.00 0.00 0.04
5.0: 0.13 0.01 0.00 0.00 0.04
5.2: 0.19 0.03 0.00 0.01 0.02
5.4: 0.21 0.03 0.00 0.01 0.02
5.6: 0.13 0.02 0.00 0.01 0.02
5.8: 0.36 0.05 0.00 0.02 0.09
6.0: 0.32 0.05 0.01 0.03 0.04
6.2: 0.26 0.03 0.01 0.03 0.02
6.4: 0.11 0.01 0.00 0.02 0.01
6.6: 0.22 0.02 0.00 0.05 0.01
6.8: 0.50 0.03 0.00 0.11 0.03
7.0: 0.65 0.05 0.00 0.14 0.04
7.2: 0.75 0.06 0.00 0.16 0.05
7.4: 0.73 0.06 0.00 0.17 0.05
7.6: 0.70 0.06 0.00 0.16 0.04
7.8: 0.69 0.06 0.00 0.17 0.05

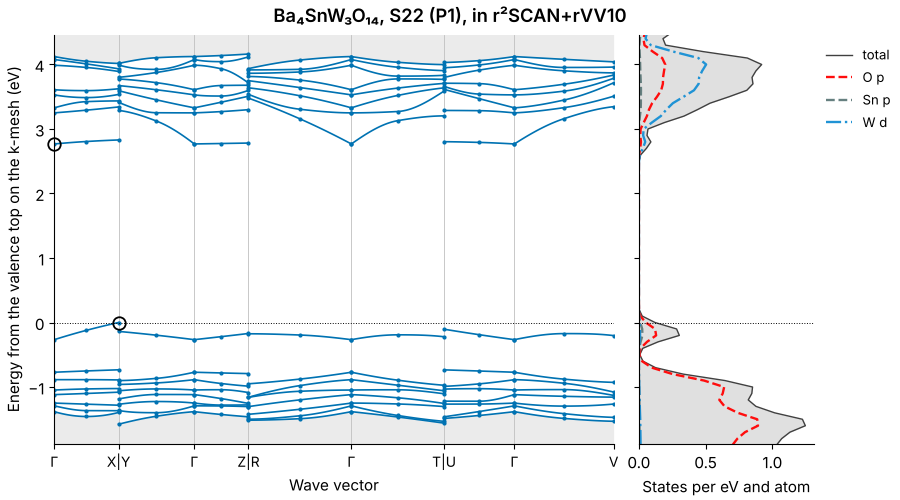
Bands and density of states of S22, in its cell of 22 atoms. The gap is 2.77 eV and indirect. The valence top lies at X with most weight on O p, and the conduction bottom at Γ with most on W d. Dots are calculated levels and lines join them in order of energy; only 16 bands round the valence top were kept, and any others lie in the grey areas. Rings mark the band edges.

S29, an ordered state, has 22 atoms in the cell that was calculated.
Relaxed:
P1; a 7.237, b 7.250, c 7.756, α 86.0, β 68.0, γ 78.4
Ba 0.485 0.866 0.451
Ba 0.041 0.561 0.410
Ba 0.392 0.217 0.010
Ba 0.938 0.896 0.008
Sn 0.933 0.383 0.845
W 0.954 0.056 0.524
W 0.676 0.384 0.275
W 0.479 0.719 0.922
O 0.635 0.475 0.014
O 0.665 0.649 0.696
O 0.813 0.150 0.767
O 0.171 0.154 0.391
O 0.798 0.598 0.231
O 0.426 0.512 0.403
O 0.083 0.848 0.606
O 0.871 0.924 0.387
O 0.342 0.925 0.838
O 0.772 0.291 0.461
O 0.607 0.166 0.227
O 0.544 0.855 0.069
O 0.258 0.608 0.033
O 0.970 0.254 0.069
Ba has 8 or 9 O at 2.59–2.94 Å; Sn has 3 O at 2.00–2.25 Å; W has 5 or 6 O at 1.79–2.20 Å, not counting any longer bonds.
By those neighbours, the Ba polyhedra share corners, edges and faces with one another and form a three-dimensional network; no two Sn share an anion; the W polyhedra share corners with one another and form isolated groups. All the bonds between cations and anions together form a three-dimensional network.
Volume 16.80 Å³/atom. Energy +14.6 meV/atom above DFT's lowest, where the learned potential had +8.5 above its own lowest of these.
On the final k-mesh, 4×3×3, the largest force is 0.008 eV/Å.
The gap is 3.28 eV, and the smallest direct one 3.33 eV.
The valence top lies at T_2, and is 68% O p, 14% Sn p and 10% Sn s. Its inverse masses along x, y and z are 0.14, 0.12 and 0.23 per electron mass.
The conduction bottom lies at Y, and is 68% W d and 25% O p. Its inverse masses along x, y and z are 0.19, 0.06 and 0.18 per electron mass.
The relaxation and the bands in r²SCAN+rVV10 took 2689 s on 16 CPU cores (Intel(R) Xeon(R) Processor).
In our DFT code, on that code's own k-mesh, r²SCAN without rVV10 gives a gap of 3.28 eV and the hybrid with 22.4% exact exchange 4.88 eV. That share is 1/ε∞, with ε∞ = 4.47 from r²SCAN's linear response for S1, since this one's own ε∞ wasn't calculated. Adding the shift gives 4.87 eV.

S3, an ordered state, has 44 atoms in the cell that was calculated.
Its relaxation, from the learned potential's structure, with the volume in Å³/atom, the pressure in GPa, the largest force in eV/Å and the energy in meV/atom above the last step's:
15.174 +1.17 0.347 +0.78
15.480 +0.01 0.331 +1.26
15.325 -0.23 0.077 +0.18
15.285 -0.13 0.084 +0.12
15.271 +0.08 0.029 0.00
Relaxed:
Cm; a 8.485, b 11.580, c 14.294, α 90.0, β 106.9, γ 90.0
Ba 2a 0.933 0.000 0.960
Ba 2a 0.437 0.000 0.982
Ba 4b 0.574 0.759 0.733
Ba 2a 0.474 0.000 0.461
Ba 2a 0.962 0.000 0.484
Ba 4b 0.565 0.260 0.232
Sn 2a 0.292 0.000 0.708
Sn 2a 0.793 0.000 0.210
W 2a 0.811 0.000 0.701
W 4b 0.251 0.752 0.502
W 2a 0.316 0.000 0.203
W 4b 0.686 0.747 0.004
O 4b 0.657 0.872 0.922
O 4b 0.769 0.875 0.591
O 4b 0.468 0.233 0.513
O 4b 0.188 0.146 0.906
O 4b 0.259 0.146 0.619
O 2a 0.032 0.000 0.682
O 2a 0.584 0.000 0.674
O 4b 0.855 0.119 0.787
O 4b 0.160 0.870 0.421
O 4b 0.288 0.872 0.096
O 4b 0.480 0.732 0.013
O 4b 0.696 0.145 0.404
O 4b 0.764 0.144 0.118
O 2a 0.539 0.000 0.187
O 2a 0.090 0.000 0.168
O 4b 0.355 0.118 0.289
Ba has 9 to 11 O at 2.60–3.19 Å (uncounted ones from 3.18); Sn has 3 O at 2.08–2.13 Å; W has 5 or 6 O at 1.80–2.09 Å, not counting any longer bonds.
By those neighbours, the Ba polyhedra share corners, edges and faces with one another and form a three-dimensional network; no two Sn share an anion; the W polyhedra share corners with one another and form isolated groups. All the bonds between cations and anions together form a three-dimensional network.

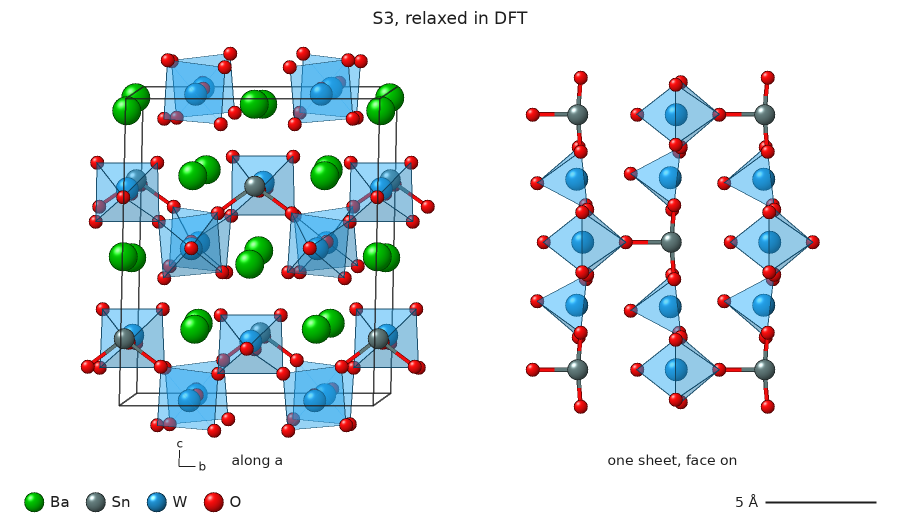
S3, relaxed in DFT, seen along a (left) and as one sheet, face on (right), with its conventional cell outlined. Polyhedra are drawn round W, and the bonds of Ba are left out.

Volume 15.27 Å³/atom. Energy +0.9 meV/atom above DFT's lowest, where the learned potential had +0.4 above its own lowest of these.
On the final k-mesh, 4×4×2, the largest force is 0.030 eV/Å.
The gap is 3.00 eV, and direct.
The valence top lies at k = (0.000, 0.000, 0.000) in the calculated cell's axes, and is 60% O p, 16% Sn s, 12% Sn p and 4% W d. Its inverse masses along x, y and z are 0.05, 0.04 and 0.66 per electron mass.
The conduction bottom lies at k = (0.000, 0.000, 0.000) in the calculated cell's axes, and is 70% W d, 19% O p and 3% Ba d. Its inverse masses along x, y and z are 1.17, 0.73 and 0.54 per electron mass.
The relaxation and the bands in r²SCAN+rVV10 took 10558 s on 16 CPU cores (Intel(R) Xeon(R) Processor).
In our DFT code, on that code's own k-mesh, r²SCAN without rVV10 gives a gap of 3.00 eV and the hybrid with 22.4% exact exchange 4.47 eV. That share is 1/ε∞, with ε∞ = 4.47 from r²SCAN's linear response for S1, since this one's own ε∞ wasn't calculated. Adding the shift gives 4.47 eV.
The density of states per eV and atom, smeared by 0.1 eV, against the energy in eV from the valence top. An orbital's share counts only what lies in the atoms' spheres. Energies with no states are left out. Columns: total, O p, Sn s, Ba d, W d.
-7.2: 0.02 0.01 0.00 0.00 0.00
-7.0: 0.23 0.08 0.05 0.00 0.02
-6.8: 0.19 0.07 0.04 0.00 0.01
-6.6: 0.01 0.00 0.00 0.00 0.00
-6.2: 0.07 0.04 0.00 0.00 0.02
-6.0: 0.17 0.09 0.00 0.00 0.04
-5.8: 0.58 0.31 0.00 0.00 0.14
-5.6: 0.40 0.21 0.00 0.00 0.09
-5.4: 0.10 0.05 0.00 0.00 0.02
-5.2: 0.55 0.27 0.00 0.00 0.10
-5.0: 0.77 0.38 0.00 0.00 0.14
-4.8: 0.77 0.37 0.00 0.00 0.14
-4.6: 0.75 0.35 0.00 0.00 0.14
-4.4: 0.77 0.37 0.00 0.00 0.15
-4.2: 0.62 0.30 0.00 0.00 0.12
-4.0: 0.72 0.36 0.00 0.00 0.14
-3.8: 0.50 0.26 0.00 0.00 0.09
-3.6: 0.50 0.28 0.00 0.00 0.07
-3.4: 0.55 0.32 0.01 0.00 0.05
-3.2: 0.38 0.22 0.00 0.00 0.02
-3.0: 0.46 0.28 0.00 0.00 0.01
-2.8: 0.65 0.40 0.00 0.00 0.01
-2.6: 0.75 0.47 0.00 0.00 0.01
-2.4: 0.90 0.57 0.00 0.01 0.01
-2.2: 0.96 0.62 0.00 0.01 0.02
-2.0: 0.98 0.65 0.00 0.01 0.01
-1.8: 1.03 0.71 0.00 0.01 0.01
-1.6: 1.15 0.82 0.00 0.01 0.01
-1.4: 1.27 0.92 0.00 0.01 0.01
-1.2: 0.73 0.53 0.00 0.00 0.01
-1.0: 0.81 0.60 0.00 0.00 0.00
-0.8: 0.64 0.48 0.00 0.00 0.00
-0.6: 0.08 0.06 0.00 0.00 0.00
-0.4: 0.02 0.01 0.00 0.00 0.00
-0.2: 0.22 0.09 0.02 0.00 0.01
0.0: 0.21 0.09 0.02 0.00 0.01
0.2: 0.01 0.00 0.00 0.00 0.00
3.0: 0.06 0.01 0.00 0.00 0.03
3.2: 0.35 0.06 0.00 0.00 0.18
3.4: 0.56 0.11 0.00 0.01 0.28
3.6: 0.70 0.14 0.00 0.01 0.36
3.8: 0.74 0.15 0.00 0.01 0.39
4.0: 0.64 0.14 0.00 0.01 0.34
4.2: 0.68 0.15 0.00 0.01 0.37
4.4: 0.44 0.10 0.00 0.01 0.22
4.6: 0.20 0.04 0.00 0.01 0.06
4.8: 0.13 0.02 0.00 0.01 0.02
5.0: 0.11 0.01 0.00 0.00 0.03
5.2: 0.18 0.02 0.00 0.01 0.04
5.4: 0.24 0.04 0.01 0.01 0.04
5.6: 0.29 0.04 0.00 0.01 0.07
5.8: 0.27 0.04 0.01 0.02 0.04
6.0: 0.20 0.03 0.00 0.02 0.02
6.2: 0.17 0.02 0.00 0.02 0.01
6.4: 0.15 0.01 0.00 0.02 0.01
6.6: 0.28 0.03 0.00 0.05 0.03
6.8: 0.50 0.04 0.00 0.09 0.05
7.0: 0.56 0.05 0.00 0.12 0.04
7.2: 0.63 0.05 0.00 0.14 0.04
7.4: 0.66 0.05 0.00 0.15 0.04
7.6: 0.64 0.05 0.00 0.15 0.03
7.8: 0.58 0.05 0.00 0.14 0.03

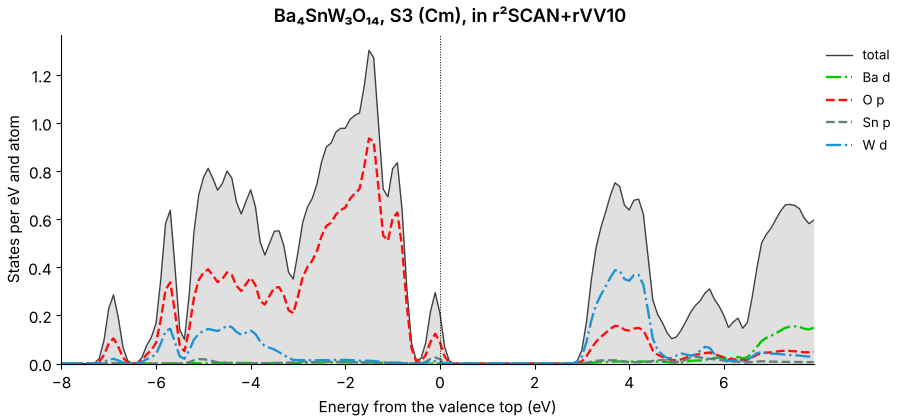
Density of states of S3, smeared by 0.1 eV. The gap on the k-mesh is 3.00 eV. The valence top has most weight on O p, and the conduction bottom on W d. No bands along a path were calculated for this cell of 44 atoms.

S5, an ordered state, has 22 atoms in the cell that was calculated.
Its relaxation, from the learned potential's structure, with the volume in Å³/atom, the pressure in GPa, the largest force in eV/Å and the energy in meV/atom above the last step's:
15.253 +1.15 0.324 +0.79
15.560 +0.05 0.263 +1.52
15.415 -0.31 0.060 +0.20
15.349 -0.04 0.040 0.00
Relaxed:
Cm; a 8.517, b 11.575, c 7.174, α 90.0, β 107.3, γ 90.0
Ba 2a 0.957 0.000 0.061
Ba 2a 0.442 0.000 0.019
Ba 4b 0.322 0.740 0.518
Sn 2a 0.572 0.000 0.565
W 2a 0.103 0.000 0.578
W 4b 0.669 0.253 0.975
O 4b 0.720 0.129 0.138
O 4b 0.183 0.129 0.791
O 4b 0.455 0.269 0.955
O 4b 0.267 0.855 0.169
O 4b 0.634 0.856 0.746
O 2a 0.339 0.000 0.605
O 2a 0.912 0.000 0.650
O 4b 0.552 0.382 0.406
Ba has 9 or 10 O at 2.67–3.16 Å; Sn has 3 O at 2.09 Å; W has 5 or 6 O at 1.80–2.09 Å, not counting any longer bonds.
By those neighbours, the Ba polyhedra share corners, edges and faces with one another and form a three-dimensional network; no two Sn share an anion; the W polyhedra share corners with one another and form isolated groups. All the bonds between cations and anions together form a three-dimensional network.

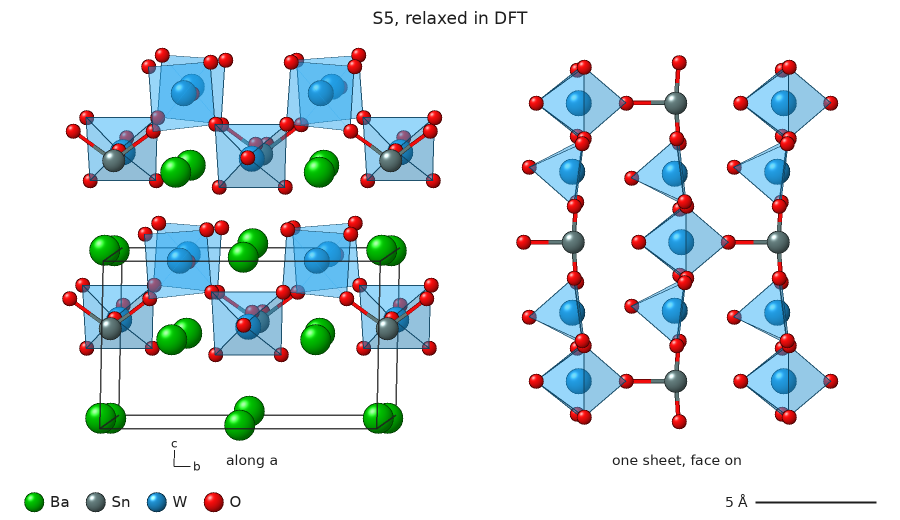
S5, relaxed in DFT, seen along a (left) and as one sheet, face on (right), with its conventional cell outlined. Polyhedra are drawn round W, and the bonds of Ba are left out.

Volume 15.35 Å³/atom. Energy +1.8 meV/atom above DFT's lowest, where the learned potential had +1.0 above its own lowest of these.
On the final k-mesh, 4×4×4, the largest force is 0.043 eV/Å.
The gap is 3.02 eV, and the smallest direct one 3.20 eV.
The valence top lies at A, and is 60% O p, 16% Sn s, 12% Sn p and 3% W d. Its inverse masses along x, y and z are 0.08, 0.24 and 0.94 per electron mass.
The conduction bottom lies at Γ, and is 71% W d, 19% O p and 3% Ba d. Its inverse masses along x, y and z are 0.24, 1.63 and 0.54 per electron mass.
The relaxation and the bands in r²SCAN+rVV10 took 1027 s on 16 CPU cores (Intel(R) Xeon(R) Processor).
In our DFT code, on that code's own k-mesh, r²SCAN without rVV10 gives a gap of 3.08 eV and the hybrid with 22.4% exact exchange 4.58 eV. That share is 1/ε∞, with ε∞ = 4.47 from r²SCAN's linear response for S1, since this one's own ε∞ wasn't calculated. Adding the shift gives 4.51 eV.
The bands nearest the valence top, in eV from it:
Γ: -1.39 -1.30 -1.23 -1.10 -0.90 -0.87 -0.78 -0.41 3.02 3.47 3.55 3.85 3.97 4.03 4.05 4.09
Y: -1.38 -1.25 -1.24 -1.06 -0.92 -0.91 -0.68 -0.05 3.22 3.24 3.55 3.66 3.70 4.05 4.13 4.17
M: -1.42 -1.33 -1.32 -1.08 -1.02 -0.75 -0.71 -0.16 3.22 3.44 3.56 3.73 3.92 4.04 4.13 4.21
A: -1.43 -1.21 -1.18 -1.17 -0.89 -0.82 -0.71 0.00 3.20 3.58 3.61 3.70 3.83 3.84 4.00 4.12
L_2: -1.37 -1.35 -1.31 -1.13 -1.03 -0.86 -0.84 -0.05 3.36 3.49 3.71 3.73 3.84 3.96 3.98 4.19
V_2: -1.40 -1.35 -1.28 -1.05 -1.00 -0.92 -0.85 -0.19 3.32 3.45 3.63 3.72 3.81 3.90 4.02 4.19
0.5 of the way from Γ to Y: -1.36 -1.31 -1.28 -0.98 -0.95 -0.87 -0.82 -0.22 3.32 3.37 3.62 3.67 3.73 3.97 4.07 4.14
0.5 of the way from Y to M: -1.38 -1.32 -1.31 -1.06 -0.97 -0.80 -0.71 -0.11 3.23 3.37 3.57 3.65 3.75 4.03 4.14 4.19
0.5 of the way from M to A: -1.41 -1.33 -1.26 -1.03 -0.89 -0.83 -0.81 -0.07 3.39 3.43 3.58 3.72 3.74 3.97 4.05 4.18
0.5 of the way from A to Γ: -1.40 -1.32 -1.18 -1.14 -0.89 -0.87 -0.74 -0.18 3.11 3.51 3.58 3.77 3.92 3.94 4.04 4.12
0.5 of the way from L_2 to Γ: -1.41 -1.33 -1.25 -1.10 -1.00 -0.93 -0.78 -0.18 3.20 3.50 3.65 3.77 3.90 3.96 4.07 4.14
0.5 of the way from Γ to V_2: -1.40 -1.32 -1.27 -1.04 -0.97 -0.91 -0.81 -0.30 3.15 3.45 3.64 3.80 3.88 3.99 4.06 4.10
The density of states per eV and atom, smeared by 0.1 eV, against the energy in eV from the valence top. An orbital's share counts only what lies in the atoms' spheres. Energies with no states are left out. Columns: total, O p, Sn s, Ba d, W d.
-7.2: 0.02 0.01 0.00 0.00 0.00
-7.0: 0.26 0.09 0.05 0.00 0.02
-6.8: 0.17 0.06 0.04 0.00 0.01
-6.6: 0.01 0.00 0.00 0.00 0.00
-6.2: 0.04 0.02 0.00 0.00 0.01
-6.0: 0.13 0.07 0.00 0.00 0.03
-5.8: 0.46 0.24 0.00 0.00 0.11
-5.6: 0.56 0.29 0.00 0.00 0.12
-5.4: 0.10 0.05 0.00 0.00 0.02
-5.2: 0.53 0.27 0.00 0.00 0.10
-5.0: 0.77 0.38 0.00 0.00 0.14
-4.8: 0.79 0.38 0.00 0.00 0.14
-4.6: 0.73 0.34 0.00 0.00 0.14
-4.4: 0.74 0.35 0.00 0.00 0.15
-4.2: 0.62 0.30 0.00 0.00 0.12
-4.0: 0.79 0.39 0.00 0.00 0.15
-3.8: 0.51 0.26 0.00 0.00 0.09
-3.6: 0.45 0.26 0.00 0.00 0.06
-3.4: 0.55 0.31 0.01 0.00 0.05
-3.2: 0.42 0.25 0.00 0.00 0.03
-3.0: 0.46 0.28 0.00 0.00 0.01
-2.8: 0.66 0.40 0.00 0.00 0.01
-2.6: 0.74 0.47 0.00 0.00 0.01
-2.4: 0.90 0.57 0.00 0.01 0.02
-2.2: 0.96 0.62 0.00 0.01 0.02
-2.0: 0.95 0.63 0.00 0.01 0.01
-1.8: 1.05 0.72 0.00 0.01 0.01
-1.6: 1.09 0.77 0.00 0.00 0.01
-1.4: 1.31 0.95 0.00 0.01 0.01
-1.2: 0.75 0.55 0.00 0.00 0.01
-1.0: 0.80 0.59 0.00 0.00 0.00
-0.8: 0.67 0.51 0.00 0.00 0.00
-0.6: 0.10 0.08 0.00 0.00 0.00
-0.4: 0.03 0.01 0.00 0.00 0.00
-0.2: 0.25 0.11 0.02 0.00 0.01
0.0: 0.17 0.07 0.02 0.00 0.00
0.2: 0.01 0.00 0.00 0.00 0.00
3.0: 0.04 0.01 0.00 0.00 0.02
3.2: 0.29 0.05 0.00 0.00 0.15
3.4: 0.47 0.09 0.00 0.01 0.22
3.6: 0.63 0.13 0.00 0.01 0.32
3.8: 0.82 0.17 0.00 0.01 0.43
4.0: 0.92 0.20 0.00 0.01 0.50
4.2: 0.76 0.17 0.00 0.01 0.42
4.4: 0.27 0.06 0.00 0.01 0.12
4.6: 0.18 0.03 0.00 0.01 0.04
4.8: 0.12 0.02 0.00 0.01 0.02
5.0: 0.12 0.01 0.00 0.00 0.03
5.2: 0.22 0.03 0.00 0.01 0.05
5.4: 0.21 0.03 0.01 0.01 0.03
5.6: 0.23 0.03 0.00 0.01 0.06
5.8: 0.29 0.04 0.01 0.03 0.04
6.0: 0.20 0.03 0.01 0.02 0.02
6.2: 0.16 0.02 0.00 0.02 0.01
6.4: 0.17 0.02 0.00 0.03 0.01
6.6: 0.33 0.03 0.00 0.05 0.04
6.8: 0.46 0.04 0.00 0.09 0.04
7.0: 0.56 0.05 0.00 0.11 0.04
7.2: 0.69 0.06 0.00 0.15 0.04
7.4: 0.71 0.06 0.00 0.16 0.04
7.6: 0.70 0.05 0.00 0.17 0.04
7.8: 0.71 0.06 0.00 0.17 0.04

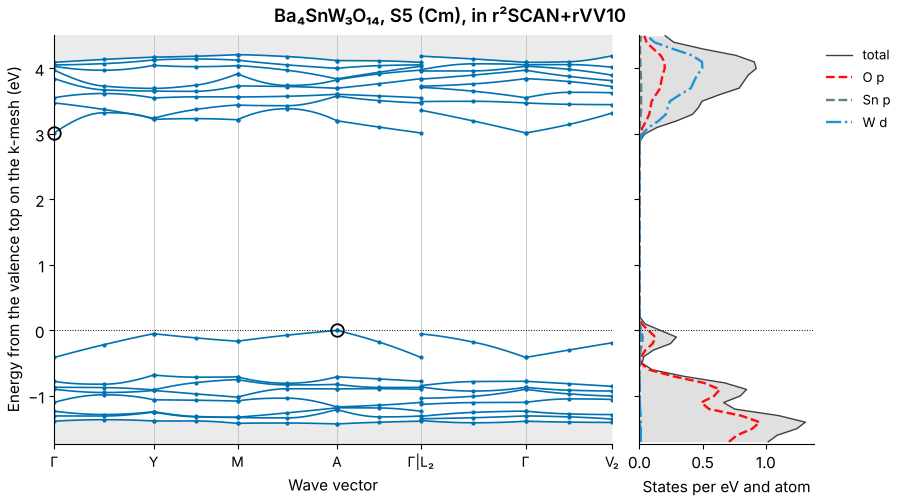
Bands and density of states of S5, in its cell of 22 atoms. The gap is 3.02 eV and indirect. The valence top lies at A with most weight on O p, and the conduction bottom at Γ with most on W d. Dots are calculated levels and lines join them in order of energy; only 16 bands round the valence top were kept, and any others lie in the grey areas. Rings mark the band edges.

S66, an ordered state of polymorph S74, has 44 atoms in the cell that was calculated.
Relaxed:
P1; a 7.423, b 7.534, c 14.565, α 76.3, β 75.6, γ 85.1
Ba 0.437 0.643 0.387
Ba 0.671 0.441 0.885
Ba 0.388 0.765 0.648
Ba 0.772 0.404 0.160
Ba 0.280 0.669 0.106
Ba 0.619 0.266 0.634
Ba 0.921 0.970 0.368
Ba 0.961 0.930 0.876
Sn 0.141 0.329 0.586
Sn 0.339 0.178 0.098
W 0.455 0.002 0.876
W 0.979 0.487 0.353
W 0.891 0.759 0.626
W 0.743 0.892 0.134
W 0.149 0.414 0.919
W 0.398 0.124 0.421
O 0.929 0.748 0.091
O 0.767 0.960 0.582
O 0.664 0.148 0.814
O 0.147 0.669 0.310
O 0.200 0.338 0.431
O 0.377 0.223 0.938
O 0.236 0.923 0.964
O 0.838 0.436 0.475
O 0.721 0.585 0.680
O 0.546 0.747 0.184
O 0.019 0.315 0.283
O 0.384 0.999 0.767
O 0.572 0.282 0.347
O 0.320 0.567 0.837
O 0.499 0.391 0.079
O 0.359 0.480 0.578
O 0.057 0.718 0.522
O 0.707 0.052 0.028
O 0.333 0.107 0.558
O 0.127 0.369 0.055
O 0.548 0.919 0.446
O 0.947 0.564 0.936
O 0.791 0.026 0.211
O 0.009 0.792 0.713
O 0.590 0.800 0.914
O 0.805 0.624 0.298
O 0.272 0.024 0.358
O 0.056 0.270 0.862
Ba has 6 to 9 O at 2.54–3.17 Å (uncounted ones from 3.15); Sn has 3 O at 2.01–2.21 Å; W has 4 or 5 O at 1.77–2.15 Å, not counting any longer bonds.
By those neighbours, the Ba polyhedra share corners, edges and faces with one another and form a three-dimensional network; no two Sn share an anion; the W polyhedra share corners with one another and form isolated groups. All the bonds between cations and anions together form a three-dimensional network.
Volume 17.41 Å³/atom. Energy +24.6 meV/atom above DFT's lowest, where the learned potential had +14.6 above its own lowest of these.
On the final k-mesh, 3×3×2, the largest force is 0.037 eV/Å.
The gap is 3.35 eV, and direct to within 0.005 eV.
The valence top lies at k = (-0.333, 0.333, 0.000) in the calculated cell's axes, and is 60% O p, 18% Sn p and 15% Sn s. Its inverse masses along x, y and z are 0.17, 0.13 and 0.16 per electron mass.
The conduction bottom lies at k = (0.333, 0.333, 0.500) in the calculated cell's axes, and is 70% W d and 23% O p. Its inverse masses along x, y and z are 0.08, 0.08 and 0.15 per electron mass.
The relaxation and the bands in r²SCAN+rVV10 took 5664 s on 16 CPU cores (AMD EPYC).
In our DFT code, on that code's own k-mesh, r²SCAN without rVV10 gives a gap of 3.35 eV and the hybrid with 22.4% exact exchange 4.89 eV. That share is 1/ε∞, with ε∞ = 4.47 from r²SCAN's linear response for S1, since this one's own ε∞ wasn't calculated. Adding the shift gives 4.89 eV.

S69, an ordered state, has 44 atoms in the cell that was calculated.
Relaxed:
Cc; a 11.042, b 10.153, c 14.606, α 90.0, β 110.3, γ 90.0
Ba 4a 0.053 0.381 0.610
Ba 4a 0.085 0.316 0.346
Ba 4a 0.958 0.310 0.875
Ba 4a 0.449 0.475 0.625
Sn 4a 0.751 0.412 0.401
W 4a 0.230 0.234 0.125
W 4a 0.318 0.577 0.366
W 4a 0.778 0.373 0.076
O 4a 0.340 0.591 0.898
O 4a 0.909 0.759 0.187
O 4a 0.797 0.419 0.559
O 4a 0.078 0.176 0.032
O 4a 0.202 0.594 0.597
O 4a 0.146 0.587 0.312
O 4a 0.695 0.311 0.732
O 4a 0.942 0.625 0.657
O 4a 0.936 0.556 0.917
O 4a 0.883 0.168 0.477
O 4a 0.735 0.611 0.439
O 4a 0.251 0.303 0.556
O 4a 0.899 0.880 0.783
O 4a 0.664 0.602 0.636
Ba has 7 to 9 O at 2.58–3.18 Å; Sn has 3 O at 2.00–2.19 Å; W has 4 or 5 O at 1.76–2.15 Å, not counting any longer bonds.
By those neighbours, the Ba polyhedra share corners, edges and faces with one another and form a three-dimensional network; no two Sn share an anion; the W polyhedra share corners with one another and form isolated groups. All the bonds between cations and anions together form a three-dimensional network.
Volume 17.45 Å³/atom. Energy +25.5 meV/atom above DFT's lowest, where the learned potential had +14.7 above its own lowest of these.
On the final k-mesh, 3×3×2, the largest force is 0.031 eV/Å.
The gap is 3.38 eV, and the smallest direct one 3.39 eV.
The valence top lies at k = (-0.333, 0.333, 0.000) in the calculated cell's axes, and is 62% O p, 18% Sn p and 14% Sn s. Its inverse masses along x, y and z are 0.08, 0.16 and 0.28 per electron mass.
The conduction bottom lies at k = (0.333, 0.333, 0.500) in the calculated cell's axes, and is 68% W d and 23% O p. Its inverse masses along x, y and z are 0.07, 0.36 and 0.18 per electron mass.
The relaxation and the bands in r²SCAN+rVV10 took 4436 s on 16 CPU cores (AMD EPYC).
In our DFT code, on that code's own k-mesh, r²SCAN without rVV10 gives a gap of 3.38 eV and the hybrid with 22.4% exact exchange 4.93 eV. That share is 1/ε∞, with ε∞ = 4.47 from r²SCAN's linear response for S1, since this one's own ε∞ wasn't calculated. Adding the shift gives 4.93 eV.

S74, an ordered state, has 44 atoms in the cell that was calculated.
Relaxed:
P1; a 7.427, b 7.538, c 14.575, α 76.3, β 75.6, γ 85.1
Ba 0.322 0.566 0.611
Ba 0.556 0.366 0.109
Ba 0.221 0.603 0.336
Ba 0.605 0.242 0.848
Ba 0.374 0.742 0.862
Ba 0.713 0.338 0.390
Ba 0.033 0.077 0.621
Ba 0.071 0.037 0.129
Sn 0.654 0.829 0.399
Sn 0.852 0.678 0.911
W 0.013 0.521 0.143
W 0.538 0.005 0.620
W 0.250 0.115 0.362
W 0.102 0.249 0.871
W 0.594 0.884 0.075
W 0.844 0.593 0.577
O 0.227 0.048 0.914
O 0.064 0.259 0.406
O 0.846 0.338 0.186
O 0.329 0.859 0.682
O 0.617 0.784 0.558
O 0.791 0.669 0.066
O 0.154 0.577 0.022
O 0.756 0.085 0.533
O 0.446 0.260 0.312
O 0.272 0.422 0.817
O 0.609 0.008 0.729
O 0.971 0.691 0.215
O 0.673 0.441 0.659
O 0.420 0.727 0.150
O 0.634 0.528 0.919
O 0.494 0.615 0.418
O 0.286 0.956 0.468
O 0.937 0.290 0.975
O 0.866 0.638 0.441
O 0.660 0.901 0.939
O 0.045 0.443 0.561
O 0.444 0.089 0.050
O 0.984 0.217 0.783
O 0.200 0.980 0.286
O 0.187 0.383 0.198
O 0.403 0.207 0.583
O 0.936 0.737 0.634
O 0.721 0.983 0.138
Ba has 6 to 9 O at 2.54–3.18 Å (uncounted ones from 3.17); Sn has 3 O at 2.01–2.21 Å; W has 4 or 5 O at 1.77–2.15 Å, not counting any longer bonds.
By those neighbours, the Ba polyhedra share corners, edges and faces with one another and form a three-dimensional network; no two Sn share an anion; the W polyhedra share corners with one another and form isolated groups. All the bonds between cations and anions together form a three-dimensional network.
Volume 17.45 Å³/atom. Energy +24.6 meV/atom above DFT's lowest, where the learned potential had +15.2 above its own lowest of these.
On the final k-mesh, 3×3×2, the largest force is 0.036 eV/Å.
The gap is 3.34 eV, and direct.
The valence top lies at k = (0.333, 0.333, 0.500) in the calculated cell's axes, and is 60% O p, 18% Sn p and 15% Sn s. Its inverse masses along x, y and z are 0.17, 0.11 and 0.17 per electron mass.
The conduction bottom lies at k = (0.333, 0.333, 0.500) in the calculated cell's axes, and is 70% W d and 22% O p. Its inverse masses along x, y and z are 0.08, 0.07 and 0.01 per electron mass.
The relaxation and the bands in r²SCAN+rVV10 took 16459 s on 16 CPU cores (AMD EPYC).
In our DFT code, on that code's own k-mesh, r²SCAN without rVV10 gives a gap of 3.34 eV and the hybrid with 22.4% exact exchange 4.88 eV. That share is 1/ε∞, with ε∞ = 4.47 from r²SCAN's linear response for S1, since this one's own ε∞ wasn't calculated. Adding the shift gives 4.88 eV.

S9, an ordered state, has 44 atoms in the cell that was calculated.
Its relaxation, from the learned potential's structure, with the volume in Å³/atom, the pressure in GPa, the largest force in eV/Å and the energy in meV/atom above the last step's:
15.218 +1.14 0.351 +0.85
15.497 +0.18 0.310 +1.38
15.384 -0.36 0.092 +0.29
15.317 -0.12 0.085 +0.11
15.287 +0.12 0.048 +0.07
15.299 +0.06 0.041 +0.01
15.312 -0.03 0.017 0.00
Relaxed:
P1; a 8.481, b 9.205, c 9.235, α 95.7, β 103.4, γ 103.3
Ba 0.418 0.775 0.743
Ba 0.541 0.278 0.718
Ba 0.307 0.786 0.218
Ba 0.650 0.265 0.242
Ba 0.911 0.749 0.738
Ba 0.053 0.265 0.738
Ba 0.789 0.755 0.236
Ba 0.177 0.263 0.232
Sn 0.057 0.539 0.466
Sn 0.800 0.034 0.963
W 0.182 0.993 0.507
W 0.936 0.488 0.015
W 0.283 0.042 0.954
W 0.529 0.546 0.461
W 0.695 0.989 0.507
W 0.438 0.495 0.004
O 0.903 0.964 0.526
O 0.154 0.495 0.034
O 0.643 0.466 0.004
O 0.398 0.998 0.512
O 0.570 0.780 0.472
O 0.736 0.194 0.546
O 0.332 0.480 0.804
O 0.707 0.984 0.728
O 0.492 0.703 0.029
O 0.330 0.281 0.986
O 0.633 0.983 0.304
O 0.464 0.514 0.219
O 0.340 0.069 0.159
O 0.746 0.577 0.442
O 0.475 0.342 0.435
O 0.297 0.561 0.426
O 0.587 0.579 0.665
O 0.051 0.059 0.934
O 0.499 0.075 0.932
O 0.224 0.838 0.922
O 0.943 0.687 0.031
O 0.857 0.267 0.018
O 0.947 0.502 0.236
O 0.086 0.942 0.305
O 0.112 0.773 0.531
O 0.180 0.191 0.509
O 0.217 0.035 0.725
O 0.863 0.452 0.811
Ba has 9 to 11 O at 2.60–3.20 Å (uncounted ones from 3.20); Sn has 3 O at 2.07–2.17 Å; W has 5 or 6 O at 1.80–2.15 Å, not counting any longer bonds.
By those neighbours, the Ba polyhedra share corners, edges and faces with one another and form a three-dimensional network; no two Sn share an anion; the W polyhedra share corners with one another and form isolated groups. All the bonds between cations and anions together form a three-dimensional network.

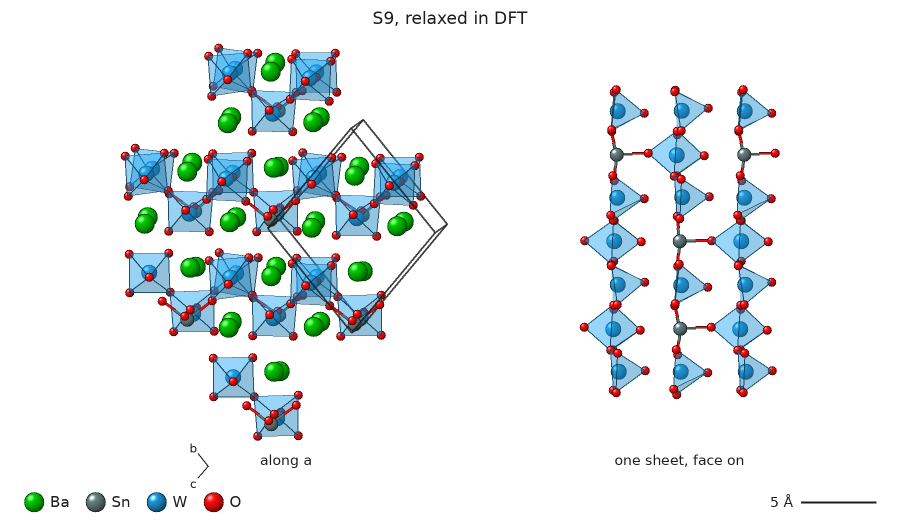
S9, relaxed in DFT, seen along a (left) and as one sheet, face on (right), with its conventional cell outlined. Polyhedra are drawn round W, and the bonds of Ba are left out.

Volume 15.31 Å³/atom. Energy +3.8 meV/atom above DFT's lowest, where the learned potential had +3.5 above its own lowest of these.
On the final k-mesh, 3×3×3, the largest force is 0.032 eV/Å.
The gap is 2.94 eV, and the smallest direct one 3.05 eV.
The valence top lies at k = (0.000, 0.333, 0.333) in the calculated cell's axes, and is 60% O p, 16% Sn s, 12% Sn p and 4% W d. Its inverse masses along x, y and z are 0.11, 0.44 and 0.24 per electron mass.
The conduction bottom lies at k = (0.000, 0.000, 0.000) in the calculated cell's axes, and is 70% W d, 20% O p and 3% Ba d. Its inverse masses along x, y and z are 0.17, 0.86 and 1.10 per electron mass.
The relaxation and the bands in r²SCAN+rVV10 took 7711 s on 16 CPU cores (AMD EPYC).
In our DFT code, on that code's own k-mesh, r²SCAN without rVV10 gives a gap of 2.92 eV and the hybrid with 22.4% exact exchange 4.39 eV. That share is 1/ε∞, with ε∞ = 4.47 from r²SCAN's linear response for S1, since this one's own ε∞ wasn't calculated. Adding the shift gives 4.41 eV.
The density of states per eV and atom, smeared by 0.1 eV, against the energy in eV from the valence top. An orbital's share counts only what lies in the atoms' spheres. Energies with no states are left out. Columns: total, O p, Sn s, Ba d, W d.
-7.2: 0.03 0.01 0.01 0.00 0.00
-7.0: 0.22 0.08 0.05 0.00 0.02
-6.8: 0.20 0.07 0.04 0.00 0.01
-6.6: 0.01 0.00 0.00 0.00 0.00
-6.4: 0.01 0.01 0.00 0.00 0.00
-6.2: 0.11 0.06 0.00 0.00 0.03
-6.0: 0.09 0.05 0.00 0.00 0.02
-5.8: 0.51 0.27 0.00 0.00 0.12
-5.6: 0.50 0.26 0.00 0.00 0.11
-5.4: 0.19 0.10 0.00 0.00 0.03
-5.2: 0.55 0.27 0.00 0.00 0.10
-5.0: 0.77 0.37 0.00 0.00 0.14
-4.8: 0.70 0.33 0.00 0.00 0.13
-4.6: 0.83 0.39 0.00 0.00 0.16
-4.4: 0.77 0.37 0.00 0.00 0.15
-4.2: 0.71 0.35 0.00 0.00 0.13
-4.0: 0.65 0.32 0.00 0.00 0.13
-3.8: 0.46 0.23 0.00 0.00 0.08
-3.6: 0.49 0.28 0.00 0.00 0.06
-3.4: 0.54 0.32 0.01 0.00 0.05
-3.2: 0.41 0.24 0.00 0.00 0.02
-3.0: 0.46 0.28 0.00 0.00 0.01
-2.8: 0.63 0.39 0.00 0.00 0.01
-2.6: 0.81 0.51 0.00 0.00 0.01
-2.4: 0.91 0.58 0.00 0.01 0.02
-2.2: 0.94 0.61 0.00 0.01 0.01
-2.0: 0.95 0.63 0.00 0.01 0.01
-1.8: 1.05 0.72 0.00 0.01 0.01
-1.6: 1.16 0.82 0.00 0.01 0.01
-1.4: 1.18 0.85 0.00 0.00 0.01
-1.2: 0.82 0.60 0.00 0.00 0.01
-1.0: 0.82 0.61 0.00 0.00 0.00
-0.8: 0.52 0.40 0.00 0.00 0.00
-0.6: 0.12 0.09 0.00 0.00 0.00
-0.4: 0.02 0.01 0.00 0.00 0.00
-0.2: 0.20 0.08 0.02 0.00 0.01
0.0: 0.22 0.10 0.02 0.00 0.01
0.2: 0.01 0.01 0.00 0.00 0.00
2.8: 0.01 0.00 0.00 0.00 0.00
3.0: 0.14 0.02 0.00 0.00 0.07
3.2: 0.30 0.05 0.00 0.00 0.15
3.4: 0.58 0.11 0.00 0.01 0.29
3.6: 0.71 0.15 0.00 0.01 0.37
3.8: 0.72 0.15 0.00 0.01 0.38
4.0: 0.77 0.17 0.00 0.01 0.42
4.2: 0.73 0.16 0.00 0.01 0.39
4.4: 0.28 0.06 0.00 0.01 0.12
4.6: 0.18 0.03 0.00 0.01 0.04
4.8: 0.13 0.02 0.00 0.01 0.03
5.0: 0.11 0.01 0.00 0.00 0.05
5.2: 0.14 0.02 0.00 0.01 0.03
5.4: 0.23 0.03 0.01 0.01 0.03
5.6: 0.20 0.03 0.00 0.02 0.02
5.8: 0.32 0.05 0.01 0.03 0.04
6.0: 0.38 0.06 0.00 0.03 0.08
6.2: 0.20 0.03 0.00 0.02 0.03
6.4: 0.12 0.01 0.00 0.02 0.01
6.6: 0.24 0.02 0.00 0.04 0.02
6.8: 0.37 0.03 0.00 0.08 0.02
7.0: 0.57 0.04 0.00 0.12 0.03
7.2: 0.66 0.05 0.00 0.15 0.04
7.4: 0.70 0.06 0.00 0.16 0.04
7.6: 0.66 0.05 0.00 0.16 0.04
7.8: 0.63 0.05 0.00 0.15 0.03
8.0: 0.53 0.04 0.00 0.13 0.03

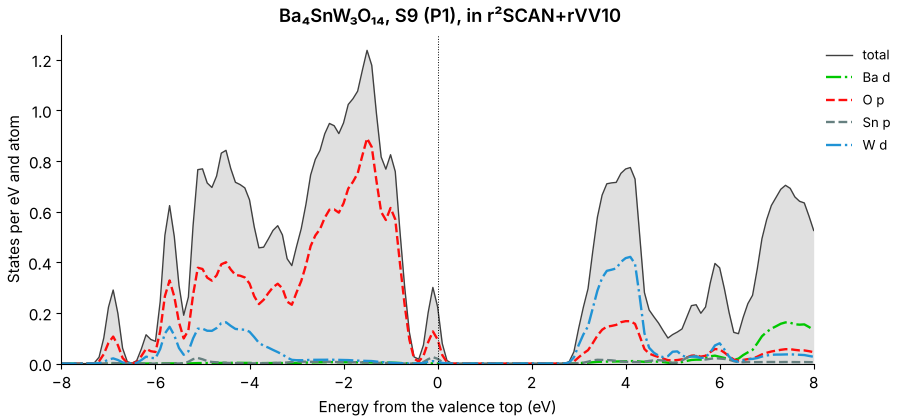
Density of states of S9, smeared by 0.1 eV. The gap on the k-mesh is 2.94 eV. The valence top has most weight on O p, and the conduction bottom on W d. No bands along a path were calculated for this cell of 44 atoms.

S98, an ordered state, has 44 atoms in the cell that was calculated.
Relaxed:
Ama2; a 11.137, b 11.106, c 11.096, α 90.0, β 90.0, γ 90.0
Ba 4a 0.500 0.000 0.726
Ba 8c 0.512 0.712 0.524
Ba 4a 0.500 0.000 0.302
Sn 4b 0.250 0.746 0.309
W 4b 0.250 0.007 0.988
W 4b 0.250 0.976 0.508
W 4b 0.750 0.769 0.247
O 4b 0.750 0.912 0.321
O 4b 0.750 0.316 0.594
O 4b 0.250 0.362 0.411
O 4b 0.250 0.914 0.658
O 8c 0.379 0.075 0.525
O 8c 0.359 0.864 0.423
O 8c 0.125 0.983 0.090
O 8c 0.639 0.897 0.886
O 8c 0.585 0.737 0.263
Ba has 8 or 9 O at 2.56–3.06 Å (uncounted ones from 3.10); Sn has 4 O at 2.18–2.19 Å; W has 5 O at 1.79–2.26 Å (uncounted ones from 2.28).
By those neighbours, the Ba polyhedra share corners and edges with one another and form a three-dimensional network; no two Sn share an anion; the W polyhedra share corners with one another and form isolated groups. All the bonds between cations and anions together form a three-dimensional network.
Volume 15.60 Å³/atom. Energy +17.6 meV/atom above DFT's lowest, where the learned potential had +17.7 above its own lowest of these.
On the final k-mesh, 3×3×2, the largest force is 0.038 eV/Å.
The gap is 2.82 eV, and the smallest direct one 2.92 eV.
The valence top lies at k = (0.333, 0.333, 0.500) in the calculated cell's axes, and is 58% O p, 19% Sn p and 16% Sn s, 2-fold degenerate or nearly so. Its inverse masses along x, y and z, as a mean over those bands, are 0.07, 0.44 and 0.38 per electron mass.
The conduction bottom lies at k = (0.000, 0.000, 0.000) in the calculated cell's axes, and is 66% W d and 28% O p. Its inverse masses along x, y and z are 0.03, -0.06 and 0.14 per electron mass.
The relaxation and the bands in r²SCAN+rVV10 took 4031 s on 16 CPU cores (Intel(R) Xeon(R) Processor).
In our DFT code, on that code's own k-mesh, r²SCAN without rVV10 gives a gap of 2.73 eV and the hybrid with 22.4% exact exchange 4.19 eV. That share is 1/ε∞, with ε∞ = 4.47 from r²SCAN's linear response for S1, since this one's own ε∞ wasn't calculated. Adding the shift gives 4.28 eV.
